# The electronic structure of Mg5Sn4O2F14, state by state

The nominal charges in Mg5Sn4O2F14 are Mg +2, Sn +2, O -2 and F -1. A search with a learned interatomic potential found its low states, of which a few were chosen to stand for the rest. The states were relaxed in DFT (VASP 6.6.1, r²SCAN+rVV10, PAW, a cutoff of 600 eV, no spin-orbit coupling and no U), keeping their symmetry. They were picked by the potential's energies, as the lowest states of the close polymorphs and of some unlike ones, with samples of the orderings, so some low states are left out. The relaxations used a coarser k-mesh than the final energies and bands. A structure is given by its space group, its conventional cell in Å and degrees, and one atom of each site, with its Wyckoff position and fractional coordinates. Wave vectors and meshes refer to the primitive cell that was calculated, which isn't always the one printed. An atom's neighbours are those within 1.2 times the distance of its nearest, with each distance scaled by the two atoms' covalent radii, and any within the sum of those radii.

F1-1, one ordering of polymorph F1, has 50 atoms in the cell that was calculated.
Its relaxation, from the learned potential's structure, with the volume in Å³/atom, the pressure in GPa, the largest force in eV/Å and the energy in meV/atom above the last step's:
13.845 +0.31 0.450 +1.01
13.570 +1.32 0.453 +1.02
13.703 +0.06 0.086 +0.02
13.688 +0.05 0.038 0.00
Relaxed:
P1; a 5.415, b 9.769, c 12.990, α 89.8, β 84.9, γ 89.8
Mg 0.511 0.633 0.445
Mg 0.006 0.853 0.445
Mg 0.990 0.133 0.559
Mg 0.492 0.352 0.557
Mg 0.999 0.490 0.499
Mg 0.499 0.995 0.501
Mg 0.746 0.360 0.763
Mg 0.246 0.127 0.763
Mg 0.251 0.636 0.243
Mg 0.746 0.868 0.238
Sn 0.687 0.391 0.189
Sn 0.222 0.152 0.236
Sn 0.253 0.644 0.771
Sn 0.755 0.843 0.772
Sn 0.756 0.624 0.992
Sn 0.253 0.864 0.996
Sn 0.735 0.122 0.014
Sn 0.235 0.366 0.006
O 0.583 0.782 0.916
O 0.082 0.706 0.914
O 0.430 0.227 0.096
O 0.925 0.276 0.088
F 0.162 0.302 0.510
F 0.661 0.182 0.514
F 0.781 0.439 0.620
F 0.279 0.046 0.621
F 0.221 0.552 0.382
F 0.716 0.939 0.383
F 0.443 0.283 0.701
F 0.945 0.204 0.701
F 0.679 0.278 0.898
F 0.182 0.204 0.900
F 0.837 0.768 0.110
F 0.456 0.972 0.206
F 0.035 0.972 0.815
F 0.815 0.951 0.567
F 0.048 0.784 0.302
F 0.556 0.706 0.301
F 0.179 0.033 0.439
F 0.683 0.452 0.436
F 0.338 0.803 0.492
F 0.838 0.683 0.493
F 0.705 0.229 0.286
F 0.342 0.704 0.106
F 0.315 0.533 0.565
F 0.540 0.517 0.814
F 0.061 0.485 0.202
F 0.969 0.010 0.180
F 0.037 0.468 0.792
F 0.536 0.018 0.793
Mg has 5 or 6 F at 1.91–2.08 Å; Sn has 3 O/F at 2.03–2.24 Å.
By those neighbours, the Mg polyhedra share corners and edges with one another and form sheets; the Sn polyhedra share corners with one another and form chains. All the bonds between cations and anions together form a three-dimensional network.

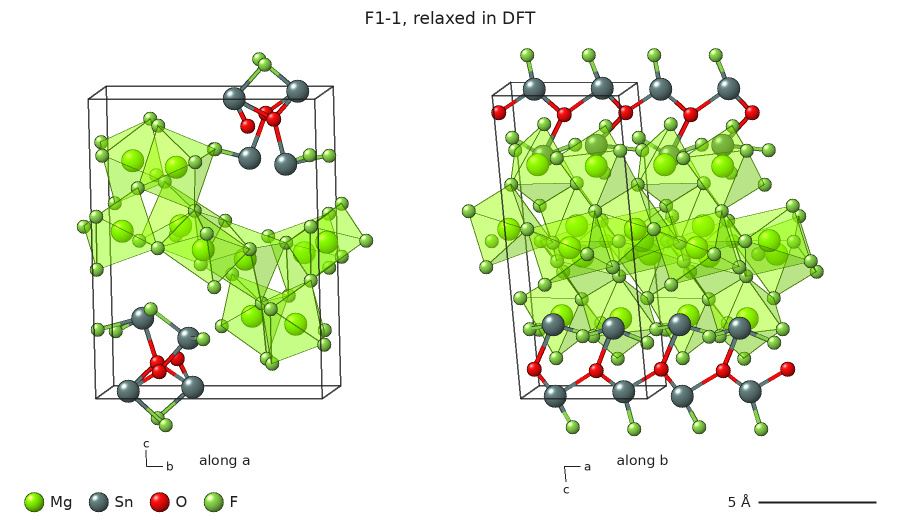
F1-1, relaxed in DFT, seen along a (left) and along b (right), with its conventional cell outlined. Polyhedra are drawn round Mg.

Volume 13.69 Å³/atom. Energy 0.0 meV/atom above DFT's lowest, where the learned potential had 0.0 above its own lowest of these.
On the final k-mesh, 4×3×2, the largest force is 0.043 eV/Å.
The gap is 2.41 eV, and direct to within 0.005 eV.
The valence top lies at k = (0.000, 0.000, 0.500) in the calculated cell's axes, and is 38% Sn s, 24% O p, 20% Sn p and 15% F p. Its inverse masses along x, y and z are 2.00, 0.42 and 0.03 per electron mass.
The conduction bottom lies at k = (0.000, 0.333, 0.000) in the calculated cell's axes, and is 64% Sn p, 14% F p, 11% Sn d and 7% O p. Its inverse masses along x, y and z are 0.45, 0.02 and 0.01 per electron mass.
The relaxation and the bands in r²SCAN+rVV10 took 5074 s on 16 CPU cores (Intel(R) Xeon(R) Processor).
In our DFT code, on that code's own k-mesh, r²SCAN without rVV10 gives a gap of 2.43 eV and the hybrid with 32.7% exact exchange 4.22 eV. That share is 1/ε∞, with ε∞ = 3.06 from r²SCAN's linear response for this state. Adding the shift gives 4.20 eV.
The bands nearest the valence top, in eV from it:
Γ: -1.94 -1.89 -1.35 -1.24 -1.06 -0.62 -0.53 0.00 2.42 3.17 3.35 3.81 3.94 4.09 4.30 4.67
X: -1.94 -1.90 -1.34 -1.23 -1.06 -0.63 -0.53 0.00 2.42 3.17 3.35 3.57 4.03 4.21 4.58 4.67
Y: -2.01 -1.93 -1.65 -1.18 -1.05 -0.54 -0.24 -0.15 2.41 3.36 3.53 3.70 3.80 4.05 4.30 4.42
Z: -2.07 -1.88 -1.55 -1.26 -1.01 -0.84 -0.59 -0.47 3.44 3.54 3.65 3.80 3.95 4.20 4.42 4.78
R: -1.88 -1.79 -1.68 -1.20 -1.09 -0.97 -0.59 -0.42 3.44 3.46 3.53 3.88 4.04 4.46 4.48 4.67
T: -1.88 -1.79 -1.68 -1.20 -1.09 -0.97 -0.58 -0.42 3.43 3.46 3.53 3.90 4.04 4.45 4.46 4.66
U: -2.06 -1.87 -1.55 -1.26 -1.01 -0.84 -0.59 -0.47 3.43 3.54 3.67 3.80 3.96 4.18 4.42 4.78
V: -2.01 -1.93 -1.66 -1.17 -1.06 -0.53 -0.25 -0.14 2.41 3.34 3.52 3.69 3.79 4.00 4.29 4.53
0.2 of the way from Γ to X: -1.94 -1.89 -1.34 -1.24 -1.06 -0.62 -0.53 0.00 2.42 3.17 3.35 3.75 3.99 4.11 4.30 4.67
0.4 of the way from Γ to X: -1.94 -1.89 -1.34 -1.24 -1.06 -0.63 -0.53 0.00 2.42 3.17 3.35 3.68 4.02 4.16 4.33 4.67
0.6 of the way from Γ to X: -1.94 -1.90 -1.34 -1.23 -1.06 -0.63 -0.53 0.00 2.42 3.17 3.35 3.62 4.03 4.20 4.42 4.68
0.8 of the way from Γ to X: -1.94 -1.90 -1.34 -1.23 -1.06 -0.63 -0.53 0.00 2.42 3.17 3.35 3.58 4.03 4.21 4.52 4.67
0.2 of the way from Y to Γ: -1.99 -1.93 -1.63 -1.18 -1.05 -0.54 -0.30 -0.11 2.41 3.33 3.53 3.65 3.88 4.05 4.30 4.45
0.4 of the way from Y to Γ: -1.96 -1.93 -1.59 -1.18 -1.05 -0.54 -0.39 -0.06 2.41 3.27 3.47 3.68 3.95 4.05 4.31 4.51
0.6 of the way from Y to Γ: -1.94 -1.91 -1.50 -1.19 -1.05 -0.55 -0.49 -0.03 2.42 3.22 3.40 3.75 3.96 4.05 4.33 4.58
0.8 of the way from Y to Γ: -1.94 -1.89 -1.41 -1.21 -1.06 -0.59 -0.52 -0.01 2.42 3.18 3.36 3.79 3.95 4.07 4.32 4.65
0.2 of the way from Γ to Z: -2.00 -1.87 -1.33 -1.20 -1.04 -0.62 -0.60 -0.10 2.46 3.21 3.43 3.65 3.96 4.29 4.48 4.66
0.4 of the way from Γ to Z: -2.14 -1.84 -1.29 -1.10 -1.02 -0.79 -0.63 -0.29 2.61 3.27 3.55 3.62 4.14 4.44 4.66 4.74
0.6 of the way from Γ to Z: -2.23 -1.78 -1.29 -1.16 -1.00 -0.87 -0.66 -0.42 2.85 3.34 3.61 3.80 4.27 4.37 4.59 4.78
0.8 of the way from Γ to Z: -2.20 -1.75 -1.50 -1.23 -0.99 -0.85 -0.64 -0.46 3.16 3.50 3.64 3.91 4.04 4.26 4.49 4.75
0.2 of the way from R to Γ: -2.05 -1.79 -1.48 -1.30 -1.00 -0.92 -0.63 -0.41 3.09 3.47 3.73 3.96 4.09 4.26 4.50 4.72
0.4 of the way from R to Γ: -2.17 -1.84 -1.38 -1.20 -0.98 -0.88 -0.62 -0.38 2.79 3.38 3.62 3.98 4.23 4.35 4.44 4.71
0.6 of the way from R to Γ: -2.13 -1.86 -1.39 -1.12 -0.99 -0.79 -0.55 -0.28 2.59 3.31 3.50 3.73 4.15 4.41 4.57 4.72
0.8 of the way from R to Γ: -2.01 -1.88 -1.37 -1.20 -1.03 -0.61 -0.57 -0.10 2.46 3.23 3.43 3.64 4.00 4.24 4.52 4.65
0.2 of the way from Γ to T: -2.01 -1.87 -1.37 -1.20 -1.03 -0.61 -0.57 -0.10 2.46 3.22 3.43 3.66 3.98 4.23 4.53 4.63
0.4 of the way from Γ to T: -2.14 -1.86 -1.39 -1.12 -0.99 -0.79 -0.56 -0.28 2.59 3.30 3.51 3.73 4.13 4.37 4.59 4.75
0.6 of the way from Γ to T: -2.17 -1.83 -1.38 -1.20 -0.98 -0.88 -0.62 -0.38 2.79 3.38 3.62 3.98 4.22 4.35 4.44 4.74
0.8 of the way from Γ to T: -2.06 -1.79 -1.49 -1.30 -1.00 -0.92 -0.62 -0.41 3.09 3.48 3.71 3.96 4.11 4.27 4.49 4.72
0.2 of the way from U to Γ: -2.19 -1.75 -1.50 -1.23 -0.99 -0.85 -0.63 -0.46 3.16 3.50 3.65 3.91 4.04 4.26 4.49 4.76
0.4 of the way from U to Γ: -2.22 -1.79 -1.30 -1.16 -1.00 -0.88 -0.66 -0.42 2.85 3.34 3.62 3.79 4.26 4.39 4.57 4.80
0.6 of the way from U to Γ: -2.13 -1.84 -1.30 -1.10 -1.02 -0.78 -0.63 -0.29 2.61 3.27 3.54 3.60 4.16 4.44 4.67 4.74
0.8 of the way from U to Γ: -2.00 -1.87 -1.33 -1.20 -1.04 -0.62 -0.60 -0.10 2.46 3.21 3.43 3.63 3.99 4.31 4.46 4.67
0.2 of the way from Γ to V: -1.94 -1.89 -1.41 -1.21 -1.06 -0.59 -0.52 -0.01 2.42 3.18 3.36 3.78 3.93 4.12 4.31 4.66
0.4 of the way from Γ to V: -1.94 -1.91 -1.50 -1.19 -1.05 -0.54 -0.49 -0.03 2.42 3.21 3.39 3.74 3.88 4.16 4.33 4.63
0.6 of the way from Γ to V: -1.96 -1.93 -1.59 -1.18 -1.06 -0.53 -0.40 -0.06 2.42 3.26 3.45 3.70 3.85 4.11 4.34 4.57
0.8 of the way from Γ to V: -1.99 -1.93 -1.65 -1.17 -1.06 -0.53 -0.30 -0.11 2.42 3.31 3.51 3.67 3.83 4.02 4.32 4.53
The density of states per eV and atom, smeared by 0.1 eV, against the energy in eV from the valence top. An orbital's share counts only what lies in the atoms' spheres. Energies with no states are left out. Columns: total, O p, F p, Sn s, Sn p.
-8.0: 0.23 0.02 0.08 0.05 0.00
-7.8: 0.29 0.03 0.09 0.06 0.01
-7.6: 0.42 0.03 0.21 0.04 0.00
-7.4: 0.58 0.02 0.34 0.03 0.00
-7.2: 0.56 0.01 0.34 0.02 0.00
-7.0: 0.66 0.01 0.43 0.02 0.00
-6.8: 0.56 0.00 0.37 0.01 0.00
-6.6: 0.63 0.00 0.43 0.01 0.00
-6.4: 0.66 0.01 0.46 0.01 0.01
-6.2: 0.62 0.01 0.42 0.01 0.01
-6.0: 0.77 0.02 0.52 0.00 0.02
-5.8: 1.01 0.03 0.69 0.01 0.02
-5.6: 1.11 0.04 0.77 0.01 0.03
-5.4: 1.25 0.03 0.91 0.01 0.02
-5.2: 1.28 0.03 0.95 0.01 0.02
-5.0: 1.26 0.03 0.95 0.01 0.02
-4.8: 1.22 0.04 0.92 0.01 0.02
-4.6: 1.40 0.04 1.08 0.01 0.01
-4.4: 1.15 0.04 0.88 0.01 0.01
-4.2: 0.87 0.05 0.64 0.01 0.01
-4.0: 0.66 0.07 0.45 0.01 0.01
-3.8: 0.44 0.06 0.28 0.01 0.01
-3.6: 0.25 0.05 0.14 0.00 0.01
-3.4: 0.34 0.08 0.16 0.01 0.01
-3.2: 0.23 0.08 0.07 0.01 0.01
-3.0: 0.20 0.08 0.05 0.01 0.01
-2.8: 0.16 0.07 0.03 0.01 0.01
-2.6: 0.10 0.04 0.02 0.01 0.00
-2.4: 0.06 0.02 0.01 0.01 0.00
-2.2: 0.08 0.04 0.01 0.00 0.01
-2.0: 0.16 0.08 0.02 0.01 0.01
-1.8: 0.16 0.06 0.02 0.01 0.01
-1.6: 0.10 0.02 0.01 0.01 0.01
-1.4: 0.09 0.02 0.01 0.01 0.01
-1.2: 0.18 0.03 0.03 0.03 0.02
-1.0: 0.27 0.05 0.04 0.05 0.03
-0.8: 0.13 0.02 0.02 0.02 0.01
-0.6: 0.18 0.03 0.02 0.04 0.02
-0.4: 0.18 0.03 0.02 0.04 0.02
-0.2: 0.05 0.01 0.00 0.01 0.01
0.0: 0.03 0.01 0.00 0.01 0.00
2.4: 0.04 0.00 0.00 0.00 0.01
2.6: 0.06 0.00 0.01 0.00 0.02
2.8: 0.04 0.00 0.00 0.00 0.01
3.0: 0.01 0.00 0.00 0.00 0.00
3.2: 0.09 0.00 0.01 0.00 0.03
3.4: 0.18 0.00 0.01 0.01 0.05
3.6: 0.21 0.01 0.02 0.01 0.06
3.8: 0.15 0.01 0.01 0.01 0.05
4.0: 0.14 0.01 0.01 0.00 0.04
4.2: 0.15 0.01 0.01 0.00 0.04
4.4: 0.21 0.01 0.02 0.01 0.06
4.6: 0.19 0.01 0.02 0.01 0.06
4.8: 0.22 0.01 0.02 0.01 0.07
5.0: 0.22 0.01 0.02 0.01 0.07
5.2: 0.26 0.01 0.02 0.01 0.08
5.4: 0.24 0.01 0.02 0.01 0.08
5.6: 0.20 0.01 0.02 0.01 0.06
5.8: 0.22 0.01 0.02 0.01 0.06
6.0: 0.19 0.01 0.01 0.01 0.05
6.2: 0.23 0.01 0.02 0.01 0.07
6.4: 0.22 0.01 0.02 0.01 0.07
6.6: 0.16 0.01 0.01 0.01 0.05
6.8: 0.21 0.01 0.02 0.01 0.06
7.0: 0.23 0.01 0.02 0.01 0.06
7.2: 0.26 0.01 0.02 0.01 0.08
7.4: 0.23 0.01 0.02 0.00 0.06
7.6: 0.23 0.01 0.02 0.00 0.06
7.8: 0.19 0.01 0.02 0.00 0.04
8.0: 0.17 0.01 0.01 0.01 0.04
8.2: 0.22 0.01 0.02 0.00 0.04
8.4: 0.25 0.01 0.02 0.01 0.05
8.6: 0.27 0.01 0.02 0.01 0.05
8.8: 0.30 0.01 0.03 0.01 0.05
9.0: 0.20 0.01 0.02 0.00 0.03
9.2: 0.21 0.00 0.02 0.00 0.02
9.4: 0.31 0.01 0.03 0.00 0.03
9.6: 0.32 0.01 0.03 0.00 0.03
9.8: 0.30 0.01 0.03 0.00 0.02
10.0: 0.32 0.01 0.03 0.00 0.03
10.2: 0.35 0.01 0.04 0.00 0.02
10.4: 0.36 0.01 0.04 0.00 0.02
10.6: 0.37 0.01 0.04 0.00 0.02
10.8: 0.36 0.01 0.04 0.00 0.02
11.0: 0.35 0.01 0.03 0.00 0.03
11.2: 0.37 0.01 0.04 0.00 0.02
11.4: 0.39 0.01 0.04 0.00 0.02
11.6: 0.37 0.01 0.04 0.00 0.02
11.8: 0.44 0.01 0.04 0.00 0.03
12.0: 0.44 0.01 0.05 0.00 0.02
12.2: 0.38 0.00 0.04 0.00 0.02
12.4: 0.45 0.01 0.04 0.00 0.02
12.6: 0.44 0.01 0.04 0.00 0.02
12.8: 0.45 0.01 0.04 0.00 0.02
13.0: 0.40 0.00 0.04 0.00 0.02
13.2: 0.44 0.01 0.04 0.00 0.02
13.4: 0.41 0.00 0.04 0.00 0.02
13.6: 0.49 0.01 0.04 0.00 0.02
13.8: 0.41 0.00 0.03 0.00 0.02
14.0: 0.45 0.01 0.04 0.00 0.02

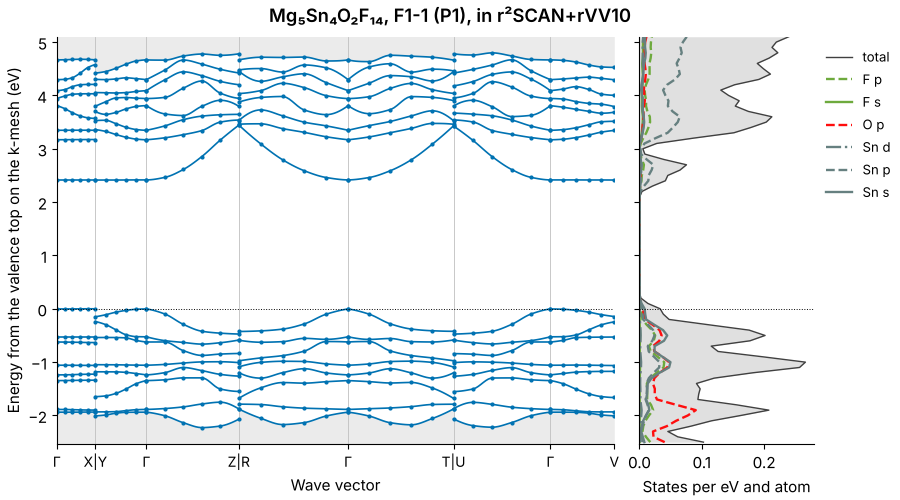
Bands and density of states of F1-1, in its cell of 50 atoms. The gap is 2.41 eV and direct to within 0.005 eV. The valence top lies at k = (0.00, 0.00, 0.50) in the calculated cell's axes with most weight on Sn s, and the conduction bottom at k = (0.00, 0.33, 0.00) in the calculated cell's axes with most on Sn p. Dots are calculated levels and lines join them in order of energy; only 16 bands round the valence top were kept, and any others lie in the grey areas.

F1-4, an ordering of polymorph F1, has 50 atoms in the cell that was calculated.
Its relaxation, from the learned potential's structure, with the volume in Å³/atom, the pressure in GPa, the largest force in eV/Å and the energy in meV/atom above the last step's:
13.896 +0.30 0.487 +1.19
13.620 +1.23 0.495 +1.07
13.736 +0.04 0.051 +0.03
13.750 -0.09 0.041 0.00
13.738 -0.12 0.053 -0.01
13.664 +0.05 0.164 +0.28
13.699 +0.12 0.021 0.00
Relaxed:
P1; a 5.395, b 9.828, c 12.967, α 89.4, β 85.0, γ 89.8
Mg 0.500 0.633 0.552
Mg 0.010 0.855 0.543
Mg 0.027 0.133 0.442
Mg 0.521 0.352 0.444
Mg 0.011 0.486 0.504
Mg 0.506 0.996 0.497
Mg 0.272 0.363 0.238
Mg 0.768 0.128 0.241
Mg 0.745 0.644 0.754
Mg 0.233 0.865 0.758
Sn 0.281 0.384 0.794
Sn 0.713 0.138 0.758
Sn 0.772 0.645 0.227
Sn 0.257 0.861 0.280
Sn 0.227 0.614 0.003
Sn 0.761 0.862 0.993
Sn 0.271 0.120 0.995
Sn 0.765 0.352 0.993
O 0.902 0.698 0.076
O 0.605 0.196 0.914
O 0.105 0.280 0.918
O 0.202 0.951 0.421
F 0.406 0.778 0.069
F 0.851 0.302 0.491
F 0.350 0.187 0.493
F 0.230 0.441 0.381
F 0.726 0.057 0.383
F 0.787 0.550 0.620
F 0.295 0.937 0.617
F 0.573 0.288 0.299
F 0.069 0.211 0.300
F 0.354 0.274 0.106
F 0.852 0.201 0.104
F 0.126 0.770 0.888
F 0.517 0.949 0.808
F 0.977 0.964 0.210
F 0.943 0.788 0.690
F 0.430 0.699 0.698
F 0.830 0.031 0.563
F 0.333 0.451 0.565
F 0.671 0.802 0.504
F 0.168 0.678 0.506
F 0.067 0.271 0.705
F 0.637 0.706 0.890
F 0.696 0.532 0.435
F 0.476 0.524 0.184
F 0.954 0.510 0.809
F 0.011 0.018 0.801
F 0.986 0.468 0.196
F 0.479 0.018 0.212
Mg has 5 or 6 O/F at 1.90–2.11 Å; Sn has 3 or 4 O/F at 2.03–2.37 Å (uncounted ones from 2.46).
By those neighbours, the Mg polyhedra share corners and edges with one another and form sheets; the Sn polyhedra share corners with one another and form isolated groups and chains. All the bonds between cations and anions together form a three-dimensional network.

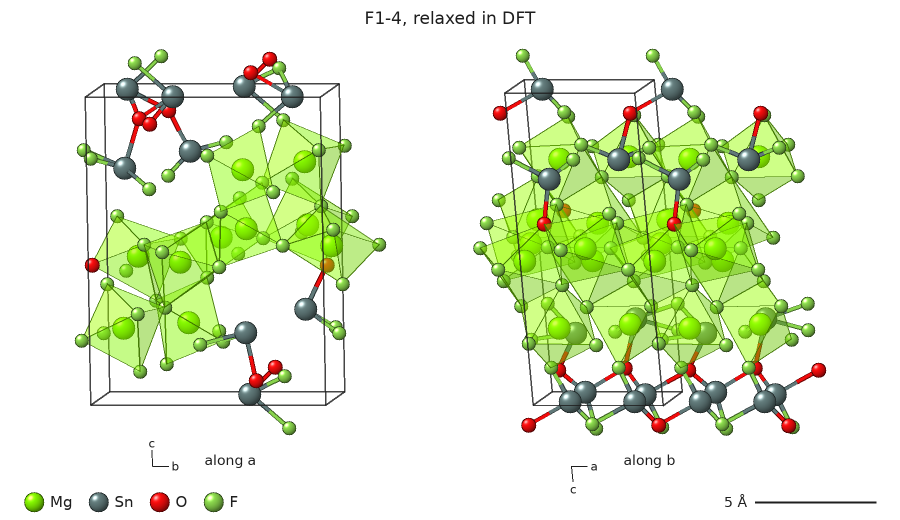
F1-4, relaxed in DFT, seen along a (left) and along b (right), with its conventional cell outlined. Polyhedra are drawn round Mg.

Volume 13.70 Å³/atom. Energy +2.1 meV/atom above DFT's lowest, where the learned potential had +4.3 above its own lowest of these.
On the final k-mesh, 4×3×2, the largest force is 0.024 eV/Å.
The gap is 2.65 eV, and direct.
The valence top lies at k = (0.000, 0.000, 0.500) in the calculated cell's axes, and is 36% Sn s, 24% O p, 19% Sn p and 18% F p. Its inverse masses along x, y and z are 1.58, 0.25 and 0.08 per electron mass.
The conduction bottom lies at k = (0.000, 0.000, 0.500) in the calculated cell's axes, and is 66% Sn p, 15% F p, 10% Sn d and 4% O p. Its inverse masses along x, y and z are 1.10, 0.28 and 0.02 per electron mass.
The relaxation and the bands in r²SCAN+rVV10 took 6256 s on 16 CPU cores (Intel(R) Xeon(R) Processor).
In our DFT code, on that code's own k-mesh, r²SCAN without rVV10 gives a gap of 2.66 eV and the hybrid with 32.7% exact exchange 4.50 eV. That share is 1/ε∞, with ε∞ = 3.06 from r²SCAN's linear response for F1-1, since this one's own ε∞ wasn't calculated. Adding the shift gives 4.48 eV.
The density of states per eV and atom, smeared by 0.1 eV, against the energy in eV from the valence top. An orbital's share counts only what lies in the atoms' spheres. Energies with no states are left out. Columns: total, O p, F p, Sn p.
-8.0: 0.23 0.02 0.08 0.00
-7.8: 0.19 0.02 0.07 0.00
-7.6: 0.26 0.02 0.10 0.01
-7.4: 0.31 0.02 0.14 0.00
-7.2: 0.41 0.01 0.24 0.00
-7.0: 0.45 0.01 0.29 0.00
-6.8: 0.56 0.01 0.37 0.00
-6.6: 0.54 0.00 0.36 0.00
-6.4: 0.65 0.01 0.44 0.01
-6.2: 0.74 0.01 0.51 0.01
-6.0: 0.79 0.01 0.53 0.02
-5.8: 0.83 0.02 0.57 0.02
-5.6: 0.93 0.02 0.64 0.02
-5.4: 1.04 0.03 0.73 0.02
-5.2: 1.16 0.03 0.84 0.02
-5.0: 1.31 0.03 0.99 0.02
-4.8: 1.30 0.03 0.99 0.01
-4.6: 1.30 0.04 0.98 0.02
-4.4: 1.33 0.05 1.01 0.01
-4.2: 1.28 0.05 0.98 0.01
-4.0: 0.99 0.05 0.74 0.01
-3.8: 0.77 0.06 0.55 0.01
-3.6: 0.49 0.07 0.31 0.01
-3.4: 0.09 0.02 0.04 0.00
-3.2: 0.06 0.02 0.02 0.00
-3.0: 0.13 0.04 0.03 0.01
-2.8: 0.27 0.13 0.05 0.01
-2.6: 0.36 0.20 0.05 0.01
-2.4: 0.18 0.09 0.03 0.01
-2.2: 0.10 0.04 0.02 0.01
-2.0: 0.11 0.04 0.02 0.01
-1.8: 0.17 0.07 0.02 0.01
-1.6: 0.14 0.04 0.02 0.01
-1.4: 0.14 0.03 0.02 0.02
-1.2: 0.17 0.04 0.02 0.02
-1.0: 0.07 0.01 0.01 0.01
-0.8: 0.15 0.03 0.02 0.02
-0.6: 0.22 0.04 0.03 0.03
-0.4: 0.17 0.03 0.02 0.02
-0.2: 0.08 0.01 0.01 0.01
0.0: 0.07 0.01 0.01 0.01
0.2: 0.01 0.00 0.00 0.00
2.6: 0.03 0.00 0.00 0.01
2.8: 0.08 0.00 0.01 0.02
3.0: 0.15 0.00 0.01 0.05
3.2: 0.08 0.00 0.01 0.03
3.4: 0.05 0.00 0.00 0.02
3.6: 0.17 0.01 0.01 0.05
3.8: 0.19 0.01 0.01 0.06
4.0: 0.16 0.01 0.01 0.05
4.2: 0.19 0.01 0.02 0.06
4.4: 0.20 0.01 0.02 0.06
4.6: 0.17 0.01 0.01 0.05
4.8: 0.18 0.01 0.02 0.06
5.0: 0.24 0.01 0.02 0.08
5.2: 0.20 0.01 0.02 0.07
5.4: 0.21 0.01 0.02 0.06
5.6: 0.17 0.01 0.01 0.05
5.8: 0.21 0.01 0.02 0.06
6.0: 0.18 0.01 0.01 0.05
6.2: 0.23 0.01 0.02 0.07
6.4: 0.21 0.01 0.02 0.07
6.6: 0.21 0.01 0.02 0.07
6.8: 0.21 0.01 0.02 0.07
7.0: 0.19 0.01 0.02 0.06
7.2: 0.21 0.01 0.02 0.06
7.4: 0.22 0.01 0.02 0.06
7.6: 0.23 0.01 0.02 0.06
7.8: 0.20 0.01 0.02 0.05
8.0: 0.15 0.01 0.01 0.04
8.2: 0.23 0.01 0.02 0.06
8.4: 0.17 0.01 0.01 0.03
8.6: 0.26 0.01 0.02 0.05
8.8: 0.27 0.01 0.02 0.05
9.0: 0.20 0.01 0.02 0.03
9.2: 0.25 0.01 0.03 0.03
9.4: 0.24 0.01 0.03 0.02
9.6: 0.27 0.01 0.03 0.02
9.8: 0.32 0.01 0.03 0.03
10.0: 0.27 0.00 0.03 0.02
10.2: 0.32 0.00 0.03 0.02
10.4: 0.35 0.01 0.04 0.02
10.6: 0.34 0.01 0.04 0.02
10.8: 0.36 0.01 0.04 0.02
11.0: 0.39 0.01 0.04 0.02
11.2: 0.38 0.01 0.04 0.02
11.4: 0.40 0.01 0.04 0.02
11.6: 0.37 0.01 0.04 0.02
11.8: 0.33 0.01 0.03 0.02

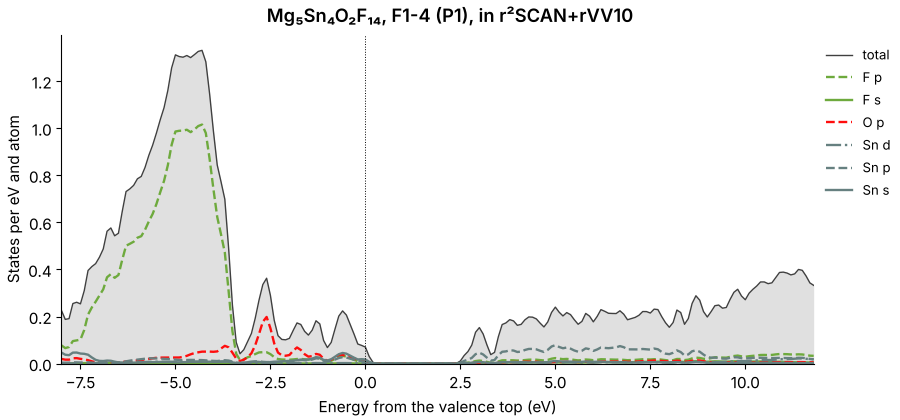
Density of states of F1-4, smeared by 0.1 eV. The gap on the k-mesh is 2.65 eV. The valence top has most weight on Sn s, and the conduction bottom on Sn p. No bands along a path were calculated for this cell of 50 atoms.

F1-SQS, a special quasirandom structure of polymorph F1, has 50 atoms in the cell that was calculated.
Its relaxation, from the learned potential's structure, with the volume in Å³/atom, the pressure in GPa, the largest force in eV/Å and the energy in meV/atom above the last step's:
13.654 +0.30 0.452 +1.37
13.382 +1.34 0.486 +1.27
13.498 +0.07 0.075 +0.11
13.496 -0.04 0.054 +0.09
13.484 -0.04 0.041 +0.01
13.465 +0.04 0.035 0.00
Relaxed:
P1; a 5.422, b 9.732, c 12.800, α 91.3, β 94.4, γ 90.6
Mg 0.491 0.354 0.555
Mg 0.010 0.159 0.550
Mg 0.972 0.859 0.446
Mg 0.479 0.651 0.443
Mg 0.991 0.505 0.500
Mg 0.483 0.022 0.499
Mg 0.730 0.626 0.233
Mg 0.235 0.870 0.243
Mg 0.273 0.355 0.766
Mg 0.747 0.159 0.757
Sn 0.696 0.557 0.755
Sn 0.235 0.860 0.735
Sn 0.267 0.370 0.237
Sn 0.751 0.154 0.257
Sn 0.680 0.398 0.013
Sn 0.235 0.139 0.967
Sn 0.735 0.893 0.007
Sn 0.210 0.623 0.004
O 0.609 0.348 0.711
O 0.323 0.194 0.500
O 0.383 0.316 0.918
O 0.535 0.464 0.161
F 0.635 0.201 0.087
F 0.102 0.288 0.089
F 0.406 0.791 0.927
F 0.912 0.735 0.922
F 0.149 0.696 0.493
F 0.644 0.821 0.493
F 0.769 0.558 0.379
F 0.270 0.935 0.387
F 0.199 0.453 0.622
F 0.717 0.071 0.616
F 0.430 0.709 0.296
F 0.926 0.788 0.299
F 0.657 0.727 0.103
F 0.147 0.798 0.103
F 0.890 0.218 0.896
F 0.455 0.069 0.805
F 0.020 0.029 0.202
F 0.810 0.042 0.424
F 0.070 0.212 0.702
F 0.147 0.956 0.574
F 0.664 0.553 0.566
F 0.826 0.322 0.501
F 0.936 0.717 0.691
F 0.305 0.473 0.430
F 0.055 0.499 0.812
F 0.957 0.976 0.796
F 0.041 0.542 0.196
F 0.526 0.982 0.212
Mg has 5 or 6 O/F at 1.89–2.17 Å (uncounted ones from 2.19); Sn has 3 or 4 O/F at 2.03–2.46 Å.
By those neighbours, the Mg polyhedra share corners and edges with one another and form sheets; the Sn polyhedra share corners with one another and form isolated groups and chains. All the bonds between cations and anions together form a three-dimensional network.

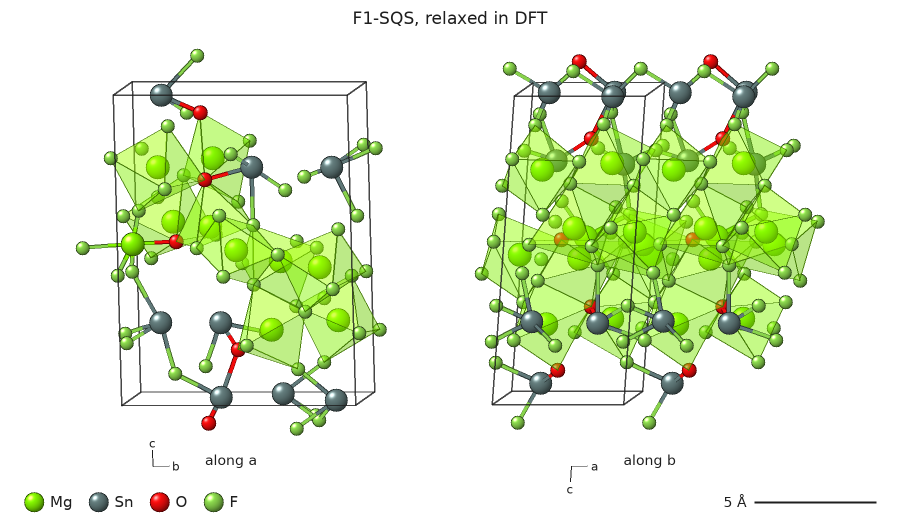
F1-SQS, relaxed in DFT, seen along a (left) and along b (right), with its conventional cell outlined. Polyhedra are drawn round Mg where four to nine neighbours enclose it.

Volume 13.47 Å³/atom. Energy +69.8 meV/atom above DFT's lowest, where the learned potential had +80.3 above its own lowest of these.
On the final k-mesh, 4×3×2, the largest force is 0.042 eV/Å.
The gap is 2.33 eV, and direct to within 0.005 eV.
The valence top lies at k = (0.000, 0.000, 0.500) in the calculated cell's axes, and is 31% O p, 30% Sn s, 19% F p and 17% Sn p. Its inverse masses along x, y and z are 1.65, 0.16 and 0.26 per electron mass.
The conduction bottom lies at k = (0.000, 0.000, 0.000) in the calculated cell's axes, and is 67% Sn p, 14% F p, 9% Sn d, 4% O p and 3% F s. Its inverse masses along x, y and z are 1.50, 0.38 and 0.02 per electron mass.
The relaxation and the bands in r²SCAN+rVV10 took 4589 s on 16 CPU cores (AMD EPYC).
In our DFT code, on that code's own k-mesh, r²SCAN without rVV10 gives a gap of 2.35 eV and the hybrid with 32.7% exact exchange 4.18 eV. That share is 1/ε∞, with ε∞ = 3.06 from r²SCAN's linear response for F1-1. Adding the shift gives 4.17 eV.
The density of states per eV and atom, smeared by 0.1 eV, against the energy in eV from the valence top. An orbital's share counts only what lies in the atoms' spheres. Energies with no states are left out. Columns: total, O p, F p, Sn p.
-8.0: 0.27 0.01 0.12 0.01
-7.8: 0.20 0.01 0.08 0.00
-7.6: 0.20 0.01 0.09 0.00
-7.4: 0.17 0.00 0.09 0.00
-7.2: 0.39 0.00 0.25 0.00
-7.0: 0.45 0.00 0.29 0.01
-6.8: 0.55 0.00 0.36 0.01
-6.6: 0.70 0.00 0.48 0.01
-6.4: 0.76 0.01 0.52 0.02
-6.2: 0.80 0.01 0.54 0.02
-6.0: 0.86 0.01 0.59 0.02
-5.8: 0.92 0.01 0.65 0.02
-5.6: 1.00 0.01 0.72 0.02
-5.4: 1.04 0.01 0.77 0.01
-5.2: 1.17 0.01 0.88 0.01
-5.0: 1.22 0.02 0.94 0.01
-4.8: 1.27 0.02 0.99 0.01
-4.6: 1.24 0.02 0.98 0.01
-4.4: 1.20 0.02 0.95 0.01
-4.2: 0.99 0.02 0.78 0.01
-4.0: 0.66 0.03 0.50 0.01
-3.8: 0.46 0.04 0.32 0.01
-3.6: 0.33 0.04 0.20 0.01
-3.4: 0.13 0.03 0.06 0.00
-3.2: 0.14 0.04 0.04 0.01
-3.0: 0.20 0.08 0.04 0.01
-2.8: 0.14 0.05 0.03 0.01
-2.6: 0.17 0.05 0.04 0.01
-2.4: 0.19 0.06 0.04 0.01
-2.2: 0.25 0.09 0.05 0.01
-2.0: 0.21 0.09 0.03 0.01
-1.8: 0.27 0.10 0.04 0.01
-1.6: 0.20 0.06 0.04 0.01
-1.4: 0.14 0.05 0.02 0.01
-1.2: 0.40 0.18 0.04 0.01
-1.0: 0.26 0.09 0.03 0.02
-0.8: 0.15 0.03 0.02 0.01
-0.6: 0.15 0.03 0.02 0.01
-0.4: 0.14 0.06 0.01 0.01
-0.2: 0.13 0.07 0.01 0.01
0.0: 0.04 0.01 0.01 0.00
2.2: 0.01 0.00 0.00 0.00
2.4: 0.04 0.00 0.00 0.01
2.6: 0.11 0.00 0.01 0.04
2.8: 0.13 0.00 0.01 0.04
3.0: 0.06 0.00 0.01 0.02
3.2: 0.11 0.00 0.01 0.04
3.4: 0.22 0.01 0.02 0.07
3.6: 0.16 0.00 0.01 0.05
3.8: 0.17 0.00 0.02 0.06
4.0: 0.22 0.01 0.02 0.08
4.2: 0.20 0.00 0.02 0.07
4.4: 0.15 0.00 0.02 0.06
4.6: 0.14 0.00 0.01 0.05
4.8: 0.20 0.01 0.02 0.07
5.0: 0.23 0.01 0.02 0.08
5.2: 0.30 0.01 0.03 0.11
5.4: 0.26 0.01 0.03 0.09
5.6: 0.15 0.00 0.02 0.06
5.8: 0.18 0.00 0.02 0.06
6.0: 0.21 0.00 0.02 0.08
6.2: 0.22 0.00 0.02 0.08
6.4: 0.19 0.00 0.02 0.07
6.6: 0.13 0.00 0.01 0.05
6.8: 0.21 0.00 0.02 0.08
7.0: 0.20 0.00 0.02 0.07
7.2: 0.16 0.00 0.02 0.06
7.4: 0.19 0.01 0.02 0.07
7.6: 0.21 0.01 0.02 0.06
7.8: 0.20 0.01 0.02 0.06
8.0: 0.18 0.01 0.02 0.04
8.2: 0.17 0.01 0.02 0.03
8.4: 0.14 0.01 0.01 0.02
8.6: 0.15 0.00 0.02 0.02
8.8: 0.17 0.00 0.02 0.02
9.0: 0.22 0.01 0.02 0.02
9.2: 0.21 0.01 0.02 0.02
9.4: 0.24 0.01 0.03 0.01
9.6: 0.30 0.01 0.03 0.02
9.8: 0.30 0.01 0.03 0.02
10.0: 0.31 0.01 0.03 0.02
10.2: 0.34 0.01 0.03 0.02
10.4: 0.31 0.01 0.03 0.02
10.6: 0.34 0.01 0.03 0.02
10.8: 0.38 0.01 0.04 0.02
11.0: 0.40 0.01 0.04 0.03
11.2: 0.39 0.01 0.04 0.03
11.4: 0.38 0.01 0.04 0.02
11.6: 0.34 0.01 0.03 0.02
11.8: 0.33 0.01 0.03 0.02

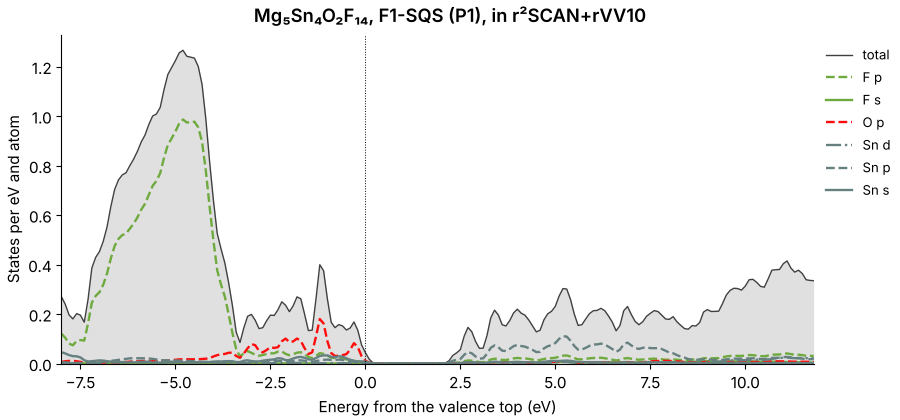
Density of states of F1-SQS, smeared by 0.1 eV. The gap on the k-mesh is 2.33 eV. The valence top has most weight on O p, and the conduction bottom on Sn p. No bands along a path were calculated for this cell of 50 atoms.

F2-1, one ordering of polymorph F2, has 50 atoms in the cell that was calculated.
Its relaxation, from the learned potential's structure, with the volume in Å³/atom, the pressure in GPa, the largest force in eV/Å and the energy in meV/atom above the last step's:
13.594 +0.25 0.351 +1.12
13.324 +1.24 0.328 +1.06
13.456 +0.02 0.055 +0.03
13.483 -0.12 0.049 +0.08
13.470 -0.10 0.015 0.00
Relaxed:
Pc; a 12.738, b 9.813, c 5.391, α 90.0, β 91.8, γ 90.0
Mg 2a 0.452 0.892 0.009
Mg 2a 0.548 0.392 0.509
Mg 2a 0.501 0.752 0.508
Mg 2a 0.768 0.586 0.758
Mg 2a 0.233 0.916 0.251
Sn 2a 0.220 0.628 0.768
Sn 2a 0.786 0.876 0.240
Sn 2a 0.984 0.868 0.738
Sn 2a 0.016 0.372 0.712
O 2a 0.907 0.006 0.973
O 2a 0.094 0.512 0.942
F 2a 0.504 0.563 0.349
F 2a 0.376 0.181 0.814
F 2a 0.624 0.682 0.703
F 2a 0.495 0.062 0.171
F 2a 0.692 0.561 0.084
F 2a 0.867 0.481 0.986
F 2a 0.137 0.972 0.527
F 2a 0.566 0.791 0.183
F 2a 0.308 0.064 0.426
F 2a 0.435 0.291 0.331
F 2a 0.299 0.466 0.578
F 2a 0.699 0.017 0.012
F 2a 0.166 0.744 0.199
F 2a 0.830 0.763 0.743
Mg has 6 F at 1.91–2.08 Å; Sn has 3 or 4 O/F at 2.09–2.49 Å (uncounted ones from 2.51).
By those neighbours, the Mg polyhedra share corners and edges with one another and form sheets; the Sn polyhedra share corners and edges with one another and form chains. All the bonds between cations and anions together form sheets.

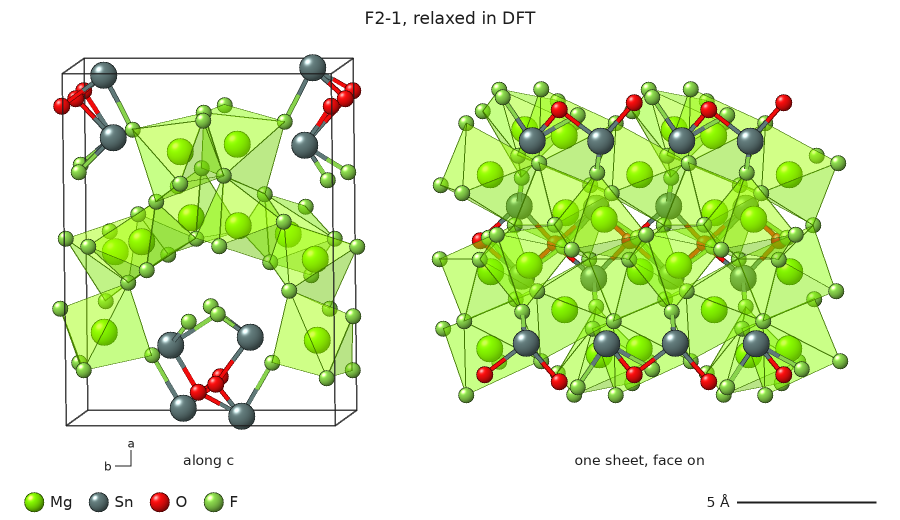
F2-1, relaxed in DFT, seen along c (left) and as one sheet, face on (right), with its conventional cell outlined. Polyhedra are drawn round Mg.

Volume 13.47 Å³/atom. Energy +7.3 meV/atom above DFT's lowest, where the learned potential had +10.0 above its own lowest of these.
On the final k-mesh, 4×3×2, the largest force is 0.025 eV/Å.
The gap is 2.58 eV, and direct to within 0.005 eV.
The valence top lies at k = (0.000, 0.000, 0.000) in the calculated cell's axes, and is 39% Sn s, 24% O p, 18% Sn p and 17% F p. Its inverse masses along x, y and z are 1.44, 0.89 and 0.10 per electron mass.
The conduction bottom lies at k = (0.000, 0.000, 0.500) in the calculated cell's axes, and is 62% Sn p, 14% F p, 10% Sn d, 7% O p and 5% O s. Its inverse masses along x, y and z are 1.23, 0.83 and 0.01 per electron mass.
The relaxation and the bands in r²SCAN+rVV10 took 4864 s on 16 CPU cores (AMD EPYC).
In our DFT code, on that code's own k-mesh, r²SCAN without rVV10 gives a gap of 2.60 eV and the hybrid with 32.7% exact exchange 4.38 eV. That share is 1/ε∞, with ε∞ = 3.06 from r²SCAN's linear response for F1-1, since this one's own ε∞ wasn't calculated. Adding the shift gives 4.36 eV.
The density of states per eV and atom, smeared by 0.1 eV, against the energy in eV from the valence top. An orbital's share counts only what lies in the atoms' spheres. Energies with no states are left out. Columns: total, O p, F p, Sn s, Sn p.
-8.0: 0.22 0.02 0.07 0.04 0.00
-7.8: 0.25 0.03 0.08 0.05 0.00
-7.6: 0.22 0.03 0.06 0.04 0.00
-7.4: 0.23 0.02 0.09 0.03 0.00
-7.2: 0.51 0.01 0.30 0.02 0.00
-7.0: 0.54 0.01 0.35 0.01 0.00
-6.8: 0.57 0.01 0.37 0.01 0.00
-6.6: 0.75 0.01 0.50 0.01 0.01
-6.4: 0.78 0.01 0.53 0.01 0.01
-6.2: 0.69 0.01 0.47 0.01 0.01
-6.0: 0.83 0.02 0.56 0.01 0.02
-5.8: 0.74 0.02 0.50 0.00 0.02
-5.6: 0.94 0.04 0.63 0.00 0.03
-5.4: 1.04 0.04 0.72 0.01 0.03
-5.2: 1.23 0.04 0.88 0.01 0.02
-5.0: 1.21 0.04 0.88 0.01 0.02
-4.8: 1.32 0.04 1.00 0.00 0.02
-4.6: 1.42 0.04 1.10 0.00 0.01
-4.4: 1.39 0.05 1.08 0.01 0.01
-4.2: 1.23 0.06 0.93 0.00 0.01
-4.0: 1.14 0.07 0.85 0.01 0.01
-3.8: 0.55 0.07 0.37 0.00 0.01
-3.6: 0.31 0.10 0.14 0.00 0.01
-3.4: 0.24 0.09 0.08 0.00 0.01
-3.2: 0.33 0.12 0.10 0.01 0.01
-3.0: 0.14 0.05 0.04 0.01 0.01
-2.8: 0.06 0.02 0.01 0.01 0.00
-2.6: 0.03 0.00 0.01 0.00 0.00
-2.4: 0.04 0.02 0.01 0.00 0.00
-2.2: 0.08 0.04 0.01 0.00 0.01
-2.0: 0.16 0.07 0.02 0.01 0.01
-1.8: 0.13 0.05 0.02 0.01 0.01
-1.6: 0.13 0.03 0.02 0.02 0.01
-1.4: 0.20 0.04 0.03 0.04 0.02
-1.2: 0.24 0.03 0.04 0.05 0.03
-1.0: 0.20 0.03 0.03 0.04 0.02
-0.8: 0.12 0.02 0.02 0.03 0.01
-0.6: 0.14 0.02 0.02 0.03 0.01
-0.4: 0.10 0.02 0.01 0.02 0.01
-0.2: 0.05 0.01 0.01 0.01 0.01
0.0: 0.02 0.00 0.00 0.01 0.00
2.6: 0.06 0.00 0.00 0.00 0.02
2.8: 0.15 0.01 0.01 0.00 0.05
3.0: 0.10 0.01 0.01 0.00 0.03
3.2: 0.08 0.01 0.00 0.00 0.02
3.4: 0.05 0.00 0.00 0.00 0.01
3.6: 0.12 0.00 0.01 0.01 0.04
3.8: 0.14 0.00 0.01 0.01 0.04
4.0: 0.11 0.01 0.01 0.01 0.03
4.2: 0.19 0.01 0.01 0.01 0.06
4.4: 0.25 0.01 0.02 0.01 0.08
4.6: 0.28 0.01 0.02 0.01 0.09
4.8: 0.20 0.01 0.01 0.01 0.07
5.0: 0.23 0.01 0.02 0.01 0.08
5.2: 0.25 0.01 0.02 0.01 0.08
5.4: 0.29 0.02 0.02 0.01 0.10
5.6: 0.25 0.01 0.02 0.01 0.09
5.8: 0.27 0.01 0.03 0.02 0.09
6.0: 0.23 0.01 0.03 0.01 0.07
6.2: 0.14 0.01 0.01 0.01 0.05
6.4: 0.20 0.01 0.02 0.01 0.06
6.6: 0.17 0.01 0.01 0.00 0.05
6.8: 0.09 0.00 0.01 0.00 0.03
7.0: 0.19 0.01 0.02 0.00 0.07
7.2: 0.19 0.01 0.01 0.00 0.07
7.4: 0.23 0.01 0.02 0.00 0.07
7.6: 0.18 0.01 0.01 0.00 0.06
7.8: 0.24 0.01 0.02 0.00 0.06
8.0: 0.17 0.01 0.01 0.00 0.04
8.2: 0.24 0.01 0.02 0.00 0.05
8.4: 0.25 0.01 0.02 0.00 0.05
8.6: 0.29 0.02 0.03 0.01 0.05
8.8: 0.32 0.01 0.03 0.00 0.06
9.0: 0.17 0.01 0.02 0.00 0.03
9.2: 0.19 0.01 0.02 0.00 0.03
9.4: 0.28 0.01 0.03 0.00 0.03
9.6: 0.30 0.01 0.03 0.00 0.03
9.8: 0.31 0.00 0.03 0.00 0.03
10.0: 0.35 0.01 0.03 0.00 0.03
10.2: 0.38 0.01 0.04 0.00 0.03
10.4: 0.33 0.00 0.04 0.00 0.02
10.6: 0.35 0.00 0.04 0.00 0.02
10.8: 0.35 0.00 0.04 0.00 0.02
11.0: 0.31 0.00 0.03 0.00 0.02
11.2: 0.31 0.00 0.03 0.00 0.02
11.4: 0.33 0.00 0.03 0.00 0.02
11.6: 0.28 0.00 0.03 0.00 0.01

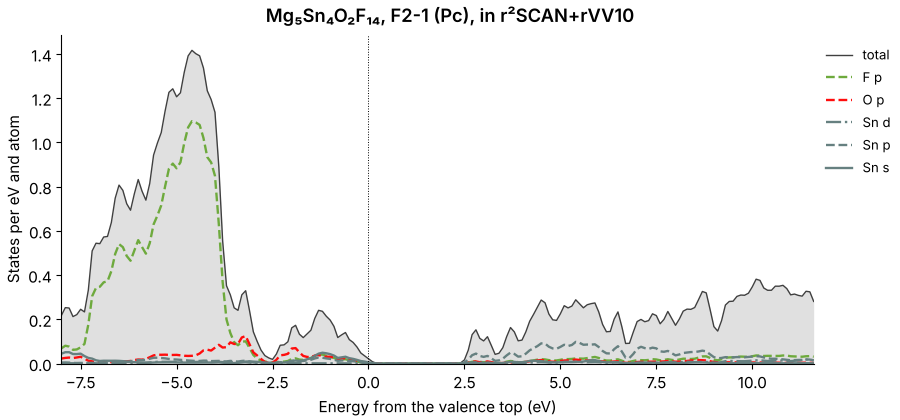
Density of states of F2-1, smeared by 0.1 eV. The gap on the k-mesh is 2.58 eV. The valence top has most weight on Sn s, and the conduction bottom on Sn p. No bands along a path were calculated for this cell of 50 atoms.

S29, an ordered state, has 50 atoms in the cell that was calculated.
Its relaxation, from the learned potential's structure, with the volume in Å³/atom, the pressure in GPa, the largest force in eV/Å and the energy in meV/atom above the last step's:
13.716 +0.28 0.362 +0.91
13.443 +1.33 0.368 +1.10
13.595 +0.08 0.042 +0.07
13.590 -0.01 0.043 +0.06
13.595 -0.03 0.014 0.00
Relaxed:
P21; a 5.529, b 9.968, c 12.543, α 90.0, β 100.5, γ 90.0
Mg 2a 0.775 0.363 0.940
Mg 2a 0.296 0.127 0.953
Mg 2a 0.251 0.390 0.056
Mg 2a 0.455 0.626 0.260
Mg 2a 0.943 0.862 0.246
Sn 2a 0.590 0.607 0.710
Sn 2a 0.085 0.845 0.735
Sn 2a 0.475 0.373 0.484
Sn 2a 0.974 0.140 0.497
O 2a 0.650 0.230 0.400
O 2a 0.152 0.277 0.408
F 2a 0.963 0.732 0.997
F 2a 0.566 0.044 0.890
F 2a 0.496 0.788 0.002
F 2a 0.085 0.439 0.899
F 2a 0.750 0.283 0.797
F 2a 0.739 0.711 0.197
F 2a 0.549 0.719 0.398
F 2a 0.057 0.804 0.394
F 2a 0.820 0.016 0.710
F 2a 0.770 0.013 0.290
F 2a 0.402 0.031 0.090
F 2a 0.074 0.969 0.924
F 2a 0.645 0.789 0.806
F 2a 0.693 0.491 0.324
Mg has 5 or 6 F at 1.90–2.06 Å; Sn has 3 O/F at 2.10–2.23 Å.
By those neighbours, the Mg polyhedra share corners, edges and faces with one another and form sheets; the Sn polyhedra share corners with one another and form chains. All the bonds between cations and anions together form a three-dimensional network.

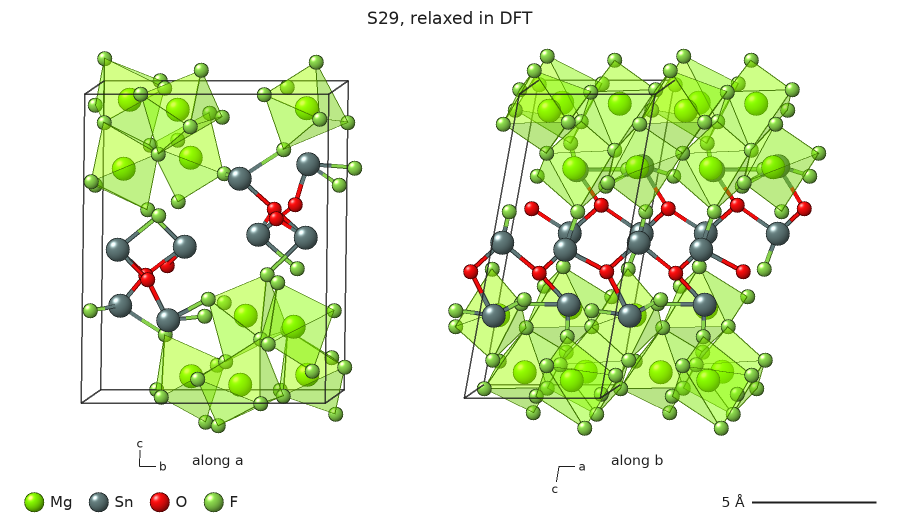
S29, relaxed in DFT, seen along a (left) and along b (right), with its conventional cell outlined. Polyhedra are drawn round Mg.

Volume 13.59 Å³/atom. Energy +6.1 meV/atom above DFT's lowest, where the learned potential had +7.9 above its own lowest of these.
On the final k-mesh, 4×3×2, the largest force is 0.019 eV/Å.
The gap is 3.13 eV, and the smallest direct one 3.14 eV.
The valence top lies at k = (0.000, 0.000, 0.500) in the calculated cell's axes, and is 36% Sn s, 26% O p, 21% Sn p and 14% F p. Its inverse masses along x, y and z are 1.31, 0.39 and 0.07 per electron mass.
The conduction bottom lies at k = (0.000, 0.000, 0.000) in the calculated cell's axes, and is 60% Sn p, 17% F p, 8% Sn s, 4% F s and 4% Sn d. Its inverse masses along x, y and z are 1.16, 0.93 and 0.12 per electron mass.
The relaxation and the bands in r²SCAN+rVV10 took 4099 s on 16 CPU cores (AMD EPYC).
In our DFT code, on that code's own k-mesh, r²SCAN without rVV10 gives a gap of 3.17 eV and the hybrid with 32.7% exact exchange 5.09 eV. That share is 1/ε∞, with ε∞ = 3.06 from r²SCAN's linear response for F1-1, since this one's own ε∞ wasn't calculated. Adding the shift gives 5.06 eV.
The density of states per eV and atom, smeared by 0.1 eV, against the energy in eV from the valence top. An orbital's share counts only what lies in the atoms' spheres. Energies with no states are left out. Columns: total, O p, F p, Sn s, Sn p.
-8.0: 0.11 0.01 0.03 0.02 0.00
-7.8: 0.32 0.04 0.09 0.07 0.01
-7.6: 0.32 0.04 0.10 0.06 0.01
-7.4: 0.24 0.02 0.09 0.04 0.00
-7.2: 0.17 0.01 0.08 0.02 0.00
-7.0: 0.52 0.01 0.31 0.03 0.00
-6.8: 0.56 0.01 0.35 0.02 0.00
-6.6: 0.44 0.00 0.28 0.01 0.00
-6.4: 0.54 0.00 0.36 0.01 0.00
-6.2: 0.60 0.01 0.41 0.00 0.01
-6.0: 0.78 0.01 0.53 0.00 0.01
-5.8: 0.86 0.02 0.58 0.00 0.02
-5.6: 0.84 0.03 0.55 0.01 0.02
-5.4: 0.94 0.03 0.63 0.01 0.02
-5.2: 0.94 0.03 0.65 0.01 0.02
-5.0: 1.08 0.03 0.78 0.01 0.02
-4.8: 1.16 0.03 0.86 0.00 0.02
-4.6: 1.37 0.03 1.04 0.00 0.01
-4.4: 1.51 0.05 1.14 0.01 0.01
-4.2: 1.26 0.05 0.95 0.01 0.01
-4.0: 1.10 0.06 0.82 0.01 0.01
-3.8: 1.02 0.06 0.76 0.01 0.01
-3.6: 0.99 0.07 0.74 0.01 0.01
-3.4: 0.61 0.08 0.41 0.01 0.01
-3.2: 0.25 0.09 0.09 0.00 0.01
-3.0: 0.27 0.11 0.07 0.00 0.01
-2.8: 0.12 0.06 0.02 0.00 0.00
-2.6: 0.13 0.05 0.02 0.01 0.00
-2.4: 0.07 0.03 0.01 0.00 0.00
-2.2: 0.04 0.01 0.01 0.00 0.00
-2.0: 0.16 0.09 0.01 0.01 0.01
-1.8: 0.09 0.04 0.01 0.01 0.01
-1.6: 0.08 0.02 0.01 0.01 0.01
-1.4: 0.09 0.02 0.01 0.01 0.01
-1.2: 0.21 0.04 0.03 0.04 0.02
-1.0: 0.16 0.03 0.02 0.03 0.02
-0.8: 0.16 0.03 0.03 0.03 0.02
-0.6: 0.22 0.04 0.03 0.04 0.02
-0.4: 0.27 0.05 0.03 0.05 0.03
-0.2: 0.13 0.02 0.01 0.03 0.02
0.0: 0.04 0.01 0.00 0.01 0.00
3.0: 0.01 0.00 0.00 0.00 0.00
3.2: 0.05 0.00 0.00 0.00 0.02
3.4: 0.19 0.01 0.02 0.01 0.06
3.6: 0.19 0.01 0.02 0.01 0.06
3.8: 0.17 0.01 0.01 0.01 0.05
4.0: 0.13 0.01 0.01 0.01 0.04
4.2: 0.16 0.01 0.01 0.01 0.05
4.4: 0.17 0.01 0.01 0.01 0.05
4.6: 0.15 0.01 0.01 0.01 0.05
4.8: 0.22 0.01 0.02 0.01 0.07
5.0: 0.19 0.01 0.02 0.01 0.06
5.2: 0.21 0.01 0.02 0.01 0.07
5.4: 0.29 0.01 0.02 0.01 0.10
5.6: 0.26 0.01 0.02 0.01 0.09
5.8: 0.24 0.01 0.02 0.01 0.08
6.0: 0.23 0.01 0.02 0.01 0.08
6.2: 0.23 0.01 0.02 0.01 0.08
6.4: 0.24 0.01 0.02 0.01 0.09
6.6: 0.22 0.01 0.02 0.01 0.08
6.8: 0.25 0.01 0.02 0.01 0.09
7.0: 0.23 0.01 0.02 0.00 0.09
7.2: 0.14 0.01 0.01 0.00 0.05
7.4: 0.18 0.01 0.01 0.00 0.05
7.6: 0.19 0.01 0.02 0.00 0.05
7.8: 0.14 0.01 0.01 0.00 0.03
8.0: 0.15 0.01 0.01 0.00 0.03
8.2: 0.19 0.01 0.02 0.00 0.03
8.4: 0.20 0.01 0.02 0.01 0.04
8.6: 0.18 0.01 0.01 0.01 0.04
8.8: 0.17 0.01 0.01 0.00 0.03
9.0: 0.21 0.01 0.02 0.00 0.03
9.2: 0.21 0.01 0.02 0.00 0.03
9.4: 0.26 0.01 0.03 0.00 0.03
9.6: 0.34 0.01 0.03 0.00 0.04
9.8: 0.27 0.01 0.03 0.00 0.03
10.0: 0.29 0.01 0.03 0.00 0.02
10.2: 0.27 0.01 0.03 0.00 0.02
10.4: 0.27 0.01 0.03 0.00 0.02
10.6: 0.28 0.00 0.03 0.00 0.02
10.8: 0.40 0.01 0.04 0.00 0.03
11.0: 0.35 0.01 0.03 0.00 0.02
11.2: 0.36 0.01 0.03 0.00 0.02
11.4: 0.44 0.01 0.04 0.00 0.02
11.6: 0.36 0.01 0.04 0.00 0.02
11.8: 0.36 0.01 0.04 0.00 0.02
12.0: 0.32 0.00 0.03 0.00 0.02

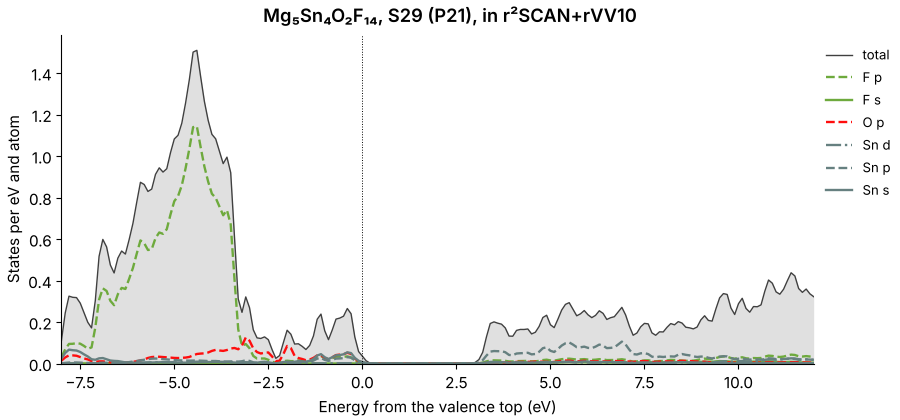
Density of states of S29, smeared by 0.1 eV. The gap on the k-mesh is 3.13 eV. The valence top has most weight on Sn s, and the conduction bottom on Sn p. No bands along a path were calculated for this cell of 50 atoms.

S508, an ordered state, has 50 atoms in the cell that was calculated.
Its relaxation, from the learned potential's structure, with the volume in Å³/atom, the pressure in GPa, the largest force in eV/Å and the energy in meV/atom above the last step's:
14.956 +0.24 0.443 +1.35
14.685 +0.90 0.443 +0.98
14.714 -0.07 0.126 +0.35
14.747 -0.32 0.137 +0.23
14.719 +0.01 0.053 +0.08
14.707 +0.11 0.064 +0.04
14.718 -0.06 0.020 0.00
Relaxed:
P1; a 5.534, b 9.916, c 14.460, α 71.7, β 81.1, γ 79.0
Mg 0.299 0.500 0.187
Mg 0.613 0.516 0.861
Mg 0.339 0.815 0.113
Mg 0.154 0.368 0.896
Mg 0.508 0.128 0.002
Mg 0.728 0.019 0.199
Mg 0.106 0.012 0.864
Mg 0.891 0.303 0.108
Mg 0.646 0.863 0.906
Mg 0.998 0.620 0.003
Sn 0.613 0.190 0.708
Sn 0.818 0.654 0.302
Sn 0.940 0.490 0.565
Sn 0.593 0.296 0.445
Sn 0.123 0.712 0.704
Sn 0.164 0.141 0.359
Sn 0.676 0.954 0.532
Sn 0.211 0.764 0.439
O 0.668 0.132 0.580
O 0.006 0.621 0.422
O 0.155 0.630 0.584
O 0.483 0.116 0.429
F 0.259 0.535 0.921
F 0.214 0.674 0.074
F 0.020 0.891 0.167
F 0.841 0.450 0.972
F 0.681 0.731 0.041
F 0.527 0.317 0.890
F 0.519 0.957 0.123
F 0.143 0.204 0.855
F 0.687 0.859 0.319
F 0.958 0.490 0.789
F 0.373 0.653 0.233
F 0.464 0.582 0.736
F 0.256 0.344 0.533
F 0.526 0.611 0.423
F 0.752 0.034 0.923
F 0.728 0.175 0.072
F 0.604 0.408 0.155
F 0.323 0.947 0.974
F 0.191 0.234 0.030
F 0.018 0.813 0.898
F 0.069 0.445 0.121
F 0.637 0.704 0.863
F 0.218 0.365 0.313
F 0.462 0.989 0.792
F 0.920 0.146 0.228
F 0.954 0.062 0.742
F 0.410 0.125 0.242
F 0.341 0.878 0.595
Mg has 5 or 6 F at 1.82–2.23 Å; Sn has 3 O/F at 2.03–2.27 Å.
By those neighbours, the Mg polyhedra share corners and edges with one another and form sheets; the Sn polyhedra share corners and edges with one another and form sheets. All the bonds between cations and anions together form a three-dimensional network.

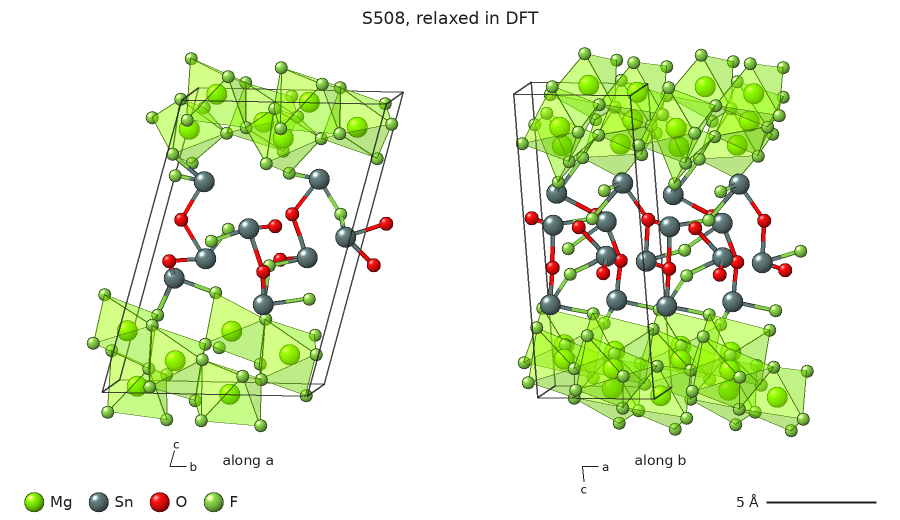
S508, relaxed in DFT, seen along a (left) and along b (right), with its conventional cell outlined. Polyhedra are drawn round Mg.

Volume 14.72 Å³/atom. Energy +33.9 meV/atom above DFT's lowest, where the learned potential had +27.6 above its own lowest of these.
On the final k-mesh, 4×3×2, the largest force is 0.019 eV/Å.
The gap is 2.95 eV, and the smallest direct one 3.03 eV.
The valence top lies at k = (0.500, 0.000, 0.000) in the calculated cell's axes, and is 32% Sn s, 29% O p, 20% Sn p and 16% F p. Its inverse masses along x, y and z are 0.13, 0.95 and 0.00 per electron mass.
The conduction bottom lies at k = (0.500, 0.333, 0.000) in the calculated cell's axes, and is 61% Sn p, 17% F p, 6% Sn d, 4% O s and 4% Sn s. Its inverse masses along x, y and z are -0.07, 0.46 and 0.02 per electron mass.
The relaxation and the bands in r²SCAN+rVV10 took 5979 s on 16 CPU cores (AMD EPYC).
In our DFT code, on that code's own k-mesh, r²SCAN without rVV10 gives a gap of 2.98 eV and the hybrid with 32.7% exact exchange 4.86 eV. That share is 1/ε∞, with ε∞ = 3.06 from r²SCAN's linear response for F1-1, since this one's own ε∞ wasn't calculated. Adding the shift gives 4.83 eV.
The density of states per eV and atom, smeared by 0.1 eV, against the energy in eV from the valence top. An orbital's share counts only what lies in the atoms' spheres. Energies with no states are left out. Columns: total, O p, F p, Sn s, Sn p.
-8.0: 0.21 0.03 0.06 0.05 0.01
-7.8: 0.21 0.03 0.06 0.05 0.01
-7.6: 0.11 0.01 0.03 0.02 0.00
-7.4: 0.23 0.02 0.09 0.04 0.00
-7.2: 0.18 0.01 0.07 0.03 0.00
-7.0: 0.15 0.02 0.05 0.03 0.00
-6.8: 0.26 0.01 0.15 0.01 0.00
-6.6: 0.41 0.01 0.26 0.01 0.00
-6.4: 0.40 0.01 0.26 0.01 0.00
-6.2: 0.46 0.01 0.31 0.01 0.00
-6.0: 0.59 0.02 0.38 0.01 0.01
-5.8: 0.72 0.01 0.48 0.01 0.01
-5.6: 0.69 0.02 0.45 0.01 0.02
-5.4: 0.86 0.03 0.56 0.01 0.02
-5.2: 0.90 0.03 0.59 0.01 0.02
-5.0: 0.94 0.04 0.63 0.01 0.02
-4.8: 1.08 0.03 0.76 0.01 0.02
-4.6: 1.24 0.03 0.91 0.01 0.01
-4.4: 1.27 0.02 0.96 0.01 0.01
-4.2: 1.35 0.03 1.04 0.01 0.01
-4.0: 1.34 0.03 1.04 0.01 0.01
-3.8: 1.26 0.05 0.95 0.01 0.01
-3.6: 1.03 0.07 0.74 0.01 0.02
-3.4: 0.95 0.12 0.62 0.00 0.02
-3.2: 0.90 0.08 0.63 0.01 0.01
-3.0: 0.57 0.04 0.40 0.00 0.01
-2.8: 0.38 0.07 0.21 0.00 0.01
-2.6: 0.09 0.03 0.03 0.00 0.00
-2.4: 0.09 0.03 0.01 0.01 0.01
-2.2: 0.15 0.08 0.02 0.01 0.01
-2.0: 0.23 0.10 0.03 0.01 0.01
-1.8: 0.20 0.09 0.02 0.01 0.01
-1.6: 0.08 0.03 0.01 0.01 0.01
-1.4: 0.17 0.05 0.02 0.02 0.02
-1.2: 0.18 0.04 0.03 0.03 0.02
-1.0: 0.17 0.03 0.02 0.03 0.02
-0.8: 0.14 0.03 0.02 0.03 0.02
-0.6: 0.20 0.03 0.03 0.04 0.03
-0.4: 0.11 0.01 0.02 0.02 0.01
-0.2: 0.10 0.02 0.01 0.02 0.01
0.0: 0.11 0.02 0.01 0.02 0.02
0.2: 0.01 0.00 0.00 0.00 0.00
2.8: 0.02 0.00 0.00 0.00 0.01
3.0: 0.10 0.00 0.01 0.00 0.03
3.2: 0.14 0.00 0.01 0.00 0.04
3.4: 0.14 0.01 0.01 0.00 0.04
3.6: 0.15 0.01 0.01 0.01 0.05
3.8: 0.20 0.01 0.01 0.01 0.06
4.0: 0.20 0.01 0.01 0.01 0.06
4.2: 0.17 0.01 0.01 0.01 0.05
4.4: 0.14 0.01 0.01 0.01 0.04
4.6: 0.23 0.01 0.02 0.01 0.07
4.8: 0.21 0.01 0.02 0.01 0.07
5.0: 0.19 0.01 0.01 0.01 0.06
5.2: 0.18 0.01 0.01 0.01 0.06
5.4: 0.18 0.01 0.01 0.01 0.06
5.6: 0.19 0.01 0.02 0.01 0.06
5.8: 0.18 0.01 0.01 0.00 0.06
6.0: 0.20 0.01 0.02 0.01 0.07
6.2: 0.19 0.01 0.01 0.01 0.06
6.4: 0.21 0.01 0.02 0.01 0.06
6.6: 0.27 0.01 0.02 0.01 0.08
6.8: 0.24 0.01 0.02 0.01 0.08
7.0: 0.16 0.01 0.01 0.01 0.04
7.2: 0.12 0.01 0.01 0.00 0.03
7.4: 0.14 0.01 0.01 0.00 0.03
7.6: 0.16 0.01 0.02 0.00 0.03
7.8: 0.15 0.01 0.01 0.00 0.03
8.0: 0.15 0.01 0.01 0.01 0.03
8.2: 0.20 0.01 0.02 0.01 0.04
8.4: 0.23 0.01 0.02 0.01 0.04
8.6: 0.24 0.01 0.02 0.01 0.04
8.8: 0.29 0.01 0.03 0.01 0.05
9.0: 0.28 0.01 0.03 0.01 0.05
9.2: 0.23 0.01 0.02 0.00 0.03
9.4: 0.30 0.01 0.03 0.00 0.03
9.6: 0.32 0.01 0.03 0.00 0.03
9.8: 0.34 0.01 0.03 0.00 0.03
10.0: 0.32 0.01 0.03 0.00 0.03
10.2: 0.36 0.01 0.03 0.00 0.03
10.4: 0.38 0.01 0.03 0.00 0.03
10.6: 0.39 0.01 0.03 0.00 0.03
10.8: 0.35 0.01 0.03 0.00 0.03
11.0: 0.36 0.01 0.03 0.00 0.03
11.2: 0.33 0.01 0.03 0.00 0.02
11.4: 0.32 0.01 0.03 0.00 0.02
11.6: 0.36 0.01 0.03 0.00 0.02
11.8: 0.31 0.00 0.03 0.00 0.02

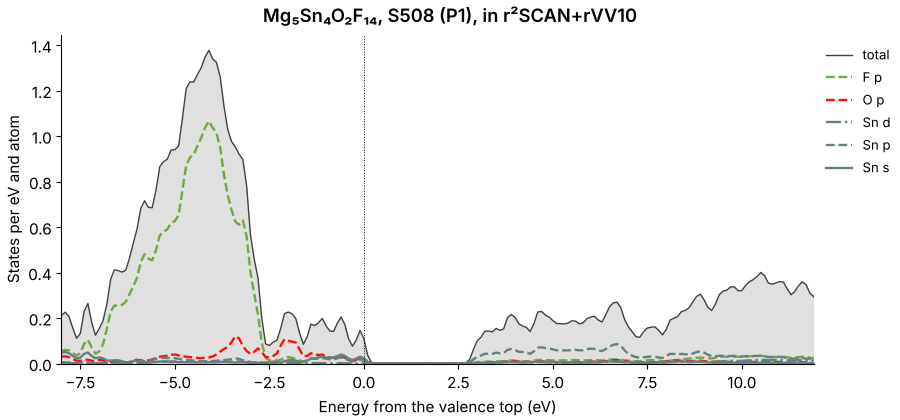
Density of states of S508, smeared by 0.1 eV. The gap on the k-mesh is 2.95 eV. The valence top has most weight on Sn s, and the conduction bottom on Sn p. No bands along a path were calculated for this cell of 50 atoms.

S58, an ordered state, has 25 atoms in the cell that was calculated.
Its relaxation, from the learned potential's structure, with the volume in Å³/atom, the pressure in GPa, the largest force in eV/Å and the energy in meV/atom above the last step's:
13.789 +0.28 0.386 +1.07
13.515 +1.19 0.386 +0.91
13.623 +0.06 0.032 0.00
Relaxed:
P1; a 4.996, b 5.424, c 12.574, α 88.8, β 89.2, γ 89.1
Mg 0.249 0.760 0.655
Mg 0.808 0.758 0.488
Mg 0.710 0.802 0.040
Mg 0.216 0.704 0.916
Mg 0.219 0.273 0.041
Sn 0.714 0.279 0.283
Sn 0.182 0.772 0.280
Sn 0.695 0.237 0.789
Sn 0.204 0.256 0.474
O 0.956 0.513 0.379
O 0.941 0.015 0.377
F 0.977 0.995 0.583
F 0.927 0.512 0.990
F 0.444 0.052 0.687
F 0.051 0.750 0.784
F 0.430 0.761 0.503
F 0.356 0.355 0.891
F 0.533 0.097 0.091
F 0.844 0.739 0.186
F 0.551 0.869 0.899
F 0.040 0.978 0.994
F 0.520 0.528 0.695
F 0.003 0.518 0.584
F 0.057 0.247 0.185
F 0.388 0.601 0.063
Mg has 5 or 6 O/F at 1.87–2.11 Å; Sn has 3 or 4 O/F at 2.09–2.26 Å.
By those neighbours, the Mg polyhedra share corners, edges and faces with one another and form sheets; the Sn polyhedra share corners and edges with one another and form isolated groups and chains. All the bonds between cations and anions together form a three-dimensional network.

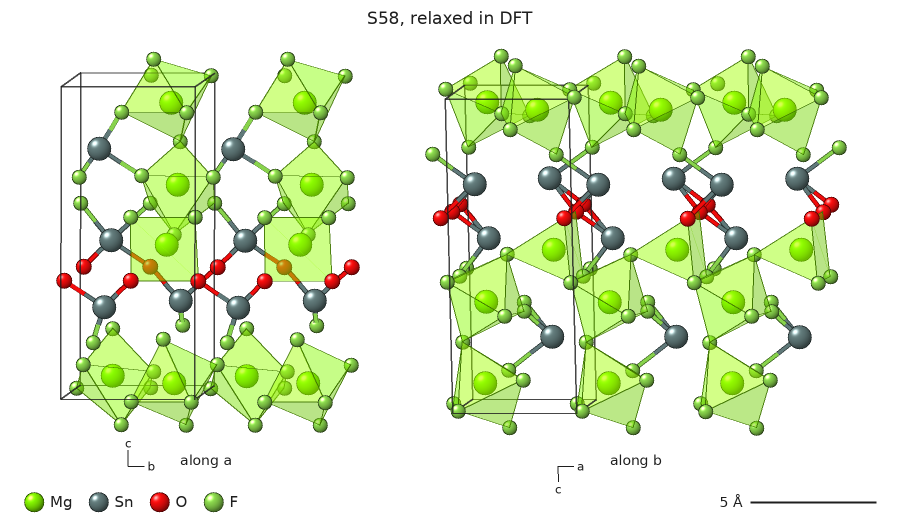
S58, relaxed in DFT, seen along a (left) and along b (right), with its conventional cell outlined. Polyhedra are drawn round Mg.

Volume 13.62 Å³/atom. Energy +6.9 meV/atom above DFT's lowest, where the learned potential had +10.9 above its own lowest of these.
On the final k-mesh, 5×4×2, the largest force is 0.034 eV/Å.
The gap is 3.08 eV, and direct to within 0.005 eV.
The valence top lies at Γ, and is 38% Sn s, 26% O p, 17% F p and 16% Sn p. Its inverse masses along x, y and z are 0.49, 1.00 and 0.01 per electron mass.
The conduction bottom lies at Y, and is 61% Sn p, 16% F p, 7% Sn d, 5% Sn s and 4% F s. Its inverse masses along x, y and z are 0.91, 0.90 and 0.17 per electron mass.
The relaxation and the bands in r²SCAN+rVV10 took 886 s on 16 CPU cores (AMD EPYC).
In our DFT code, on that code's own k-mesh, r²SCAN without rVV10 gives a gap of 3.10 eV and the hybrid with 32.7% exact exchange 4.97 eV. That share is 1/ε∞, with ε∞ = 3.06 from r²SCAN's linear response for F1-1, since this one's own ε∞ wasn't calculated. Adding the shift gives 4.94 eV.
The bands nearest the valence top, in eV from it:
Γ: -2.94 -2.87 -2.83 -2.76 -1.89 -1.14 -1.06 0.00 3.09 3.19 4.62 5.42 5.74 5.89 6.18 6.62
X: -2.96 -2.86 -2.80 -1.89 -1.30 -1.25 -0.99 -0.74 3.62 3.96 4.35 4.66 5.21 5.72 5.96 6.42
Y: -2.98 -2.88 -2.78 -2.69 -1.89 -1.28 -0.95 0.00 3.08 3.17 4.81 5.26 5.73 5.90 6.17 6.62
Z: -3.06 -3.05 -3.03 -2.88 -2.08 -1.41 -0.76 -0.10 3.41 3.70 5.05 5.17 5.48 5.68 6.17 6.37
R: -3.07 -3.04 -2.92 -2.91 -1.03 -0.82 -0.67 -0.62 3.76 3.85 4.14 4.70 5.54 5.72 6.01 6.34
T: -3.11 -3.05 -2.99 -2.89 -2.08 -1.40 -0.76 -0.10 3.40 3.69 5.06 5.23 5.51 5.72 6.08 6.36
U: -3.08 -3.06 -2.94 -2.91 -1.03 -0.83 -0.67 -0.61 3.76 3.85 4.13 4.70 5.56 5.73 5.98 6.33
V: -2.94 -2.90 -2.79 -1.89 -1.30 -1.25 -0.98 -0.74 3.62 3.96 4.33 4.67 5.18 5.72 5.99 6.42
0.5 of the way from Γ to X: -2.95 -2.84 -2.78 -2.33 -1.89 -1.19 -0.91 -0.23 3.35 3.53 4.48 4.97 5.33 5.90 6.12 6.36
0.5 of the way from Y to Γ: -2.98 -2.86 -2.78 -2.74 -1.89 -1.23 -0.99 0.00 3.08 3.18 4.71 5.35 5.74 5.89 6.18 6.62
0.5 of the way from Γ to Z: -3.01 -2.93 -2.87 -2.83 -2.21 -1.12 -0.93 -0.16 3.28 3.42 4.95 5.36 5.61 5.86 6.21 6.29
0.5 of the way from R to Γ: -2.97 -2.96 -2.87 -2.71 -1.90 -1.05 -0.82 -0.26 3.43 3.63 4.59 5.27 5.39 5.57 5.92 6.37
0.5 of the way from Γ to T: -3.02 -2.94 -2.89 -2.80 -2.20 -1.12 -0.92 -0.16 3.28 3.41 4.99 5.34 5.64 5.86 6.22 6.25
0.5 of the way from U to Γ: -2.97 -2.94 -2.88 -2.71 -1.90 -1.05 -0.82 -0.26 3.43 3.62 4.60 5.24 5.45 5.52 5.93 6.37
0.5 of the way from Γ to V: -2.94 -2.85 -2.79 -2.31 -1.89 -1.20 -0.91 -0.23 3.36 3.53 4.47 4.95 5.33 5.93 6.11 6.36
The density of states per eV and atom, smeared by 0.1 eV, against the energy in eV from the valence top. An orbital's share counts only what lies in the atoms' spheres. Energies with no states are left out. Columns: total, O p, F p, Sn s, Sn p.
-8.0: 0.07 0.01 0.02 0.02 0.00
-7.8: 0.24 0.03 0.06 0.05 0.00
-7.6: 0.31 0.04 0.09 0.06 0.01
-7.4: 0.24 0.02 0.10 0.04 0.00
-7.2: 0.34 0.01 0.16 0.05 0.01
-7.0: 0.31 0.02 0.14 0.04 0.01
-6.8: 0.10 0.01 0.04 0.01 0.00
-6.4: 0.07 0.00 0.04 0.00 0.00
-6.2: 0.38 0.01 0.24 0.00 0.01
-6.0: 0.68 0.02 0.43 0.01 0.01
-5.8: 0.77 0.04 0.47 0.01 0.02
-5.6: 0.86 0.04 0.54 0.01 0.02
-5.4: 1.01 0.04 0.65 0.01 0.02
-5.2: 0.89 0.03 0.58 0.01 0.02
-5.0: 0.79 0.02 0.53 0.01 0.02
-4.8: 0.92 0.03 0.64 0.01 0.01
-4.6: 1.09 0.04 0.78 0.01 0.02
-4.4: 1.18 0.04 0.85 0.01 0.01
-4.2: 1.21 0.05 0.88 0.01 0.01
-4.0: 1.08 0.04 0.81 0.01 0.01
-3.8: 1.14 0.05 0.85 0.01 0.01
-3.6: 1.16 0.05 0.88 0.00 0.01
-3.4: 1.21 0.13 0.83 0.00 0.01
-3.2: 1.17 0.13 0.81 0.00 0.01
-3.0: 1.19 0.12 0.84 0.00 0.01
-2.8: 0.60 0.09 0.38 0.00 0.01
-2.6: 0.14 0.06 0.04 0.00 0.00
-2.4: 0.03 0.01 0.01 0.00 0.00
-2.2: 0.05 0.02 0.01 0.00 0.00
-2.0: 0.13 0.06 0.01 0.01 0.01
-1.8: 0.10 0.05 0.01 0.01 0.01
-1.6: 0.04 0.01 0.01 0.01 0.00
-1.4: 0.11 0.03 0.01 0.02 0.01
-1.2: 0.23 0.05 0.03 0.04 0.03
-1.0: 0.23 0.03 0.04 0.05 0.03
-0.8: 0.26 0.01 0.07 0.06 0.02
-0.6: 0.18 0.02 0.04 0.04 0.01
-0.4: 0.07 0.01 0.01 0.02 0.01
-0.2: 0.16 0.03 0.02 0.04 0.02
0.0: 0.06 0.01 0.01 0.01 0.01
3.0: 0.02 0.00 0.00 0.00 0.01
3.2: 0.10 0.00 0.01 0.00 0.03
3.4: 0.26 0.01 0.02 0.01 0.08
3.6: 0.18 0.01 0.02 0.01 0.05
3.8: 0.19 0.01 0.02 0.01 0.06
4.0: 0.07 0.01 0.01 0.00 0.02
4.2: 0.02 0.00 0.00 0.00 0.01
4.4: 0.06 0.00 0.00 0.00 0.02
4.6: 0.21 0.01 0.01 0.01 0.07
4.8: 0.11 0.01 0.01 0.00 0.04
5.0: 0.15 0.01 0.01 0.00 0.05
5.2: 0.22 0.01 0.02 0.01 0.07
5.4: 0.33 0.01 0.03 0.01 0.12
5.6: 0.25 0.01 0.02 0.01 0.09
5.8: 0.23 0.01 0.02 0.01 0.08
6.0: 0.25 0.01 0.02 0.01 0.09
6.2: 0.25 0.01 0.02 0.01 0.09
6.4: 0.30 0.01 0.02 0.01 0.11
6.6: 0.20 0.01 0.02 0.01 0.07
6.8: 0.23 0.01 0.02 0.01 0.09
7.0: 0.26 0.01 0.02 0.01 0.11
7.2: 0.22 0.01 0.02 0.01 0.10
7.4: 0.12 0.01 0.01 0.01 0.05
7.6: 0.11 0.01 0.01 0.01 0.04
7.8: 0.06 0.01 0.00 0.00 0.02
8.0: 0.16 0.01 0.01 0.01 0.05
8.2: 0.21 0.02 0.01 0.01 0.06
8.4: 0.14 0.01 0.01 0.01 0.04
8.6: 0.17 0.01 0.01 0.00 0.04
8.8: 0.25 0.01 0.03 0.00 0.04
9.0: 0.16 0.01 0.02 0.00 0.02
9.2: 0.23 0.01 0.02 0.00 0.02
9.4: 0.20 0.01 0.02 0.00 0.02
9.6: 0.28 0.01 0.02 0.00 0.03
9.8: 0.24 0.01 0.02 0.00 0.02
10.0: 0.29 0.01 0.03 0.00 0.03
10.2: 0.31 0.01 0.03 0.00 0.03
10.4: 0.29 0.01 0.03 0.00 0.02
10.6: 0.35 0.01 0.03 0.00 0.03
10.8: 0.29 0.01 0.03 0.00 0.02
11.0: 0.28 0.01 0.03 0.00 0.02
11.2: 0.35 0.01 0.03 0.00 0.02
11.4: 0.32 0.00 0.03 0.00 0.02
11.6: 0.41 0.01 0.04 0.00 0.02
11.8: 0.36 0.00 0.03 0.00 0.02
12.0: 0.30 0.00 0.03 0.00 0.02
12.2: 0.23 0.00 0.02 0.00 0.01
12.4: 0.29 0.00 0.03 0.00 0.01
12.6: 0.33 0.00 0.04 0.00 0.02

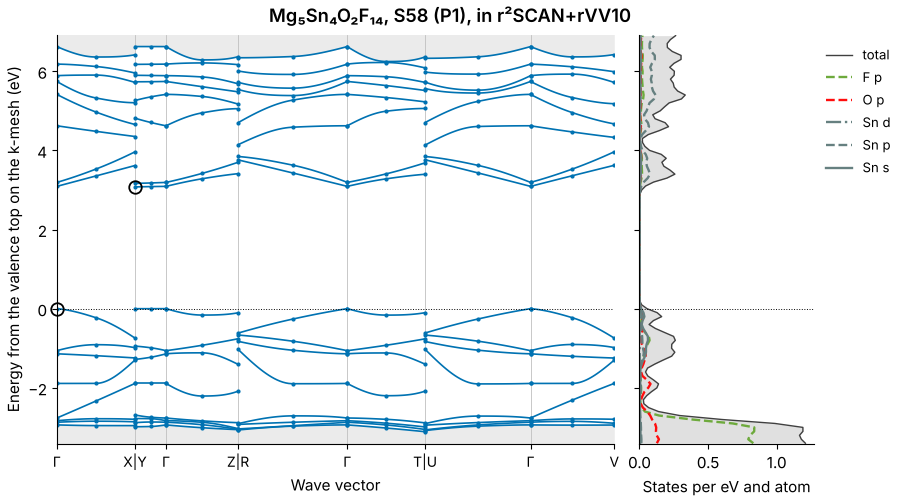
Bands and density of states of S58, in its cell of 25 atoms. The gap is 3.08 eV and direct to within 0.005 eV. The valence top lies at Γ with most weight on Sn s, and the conduction bottom at Y with most on Sn p. Dots are calculated levels and lines join them in order of energy; only 16 bands round the valence top were kept, and any others lie in the grey areas. Rings mark the band edges.

S768, an ordered state, has 25 atoms in the cell that was calculated.
Its relaxation, from the learned potential's structure, with the volume in Å³/atom, the pressure in GPa, the largest force in eV/Å and the energy in meV/atom above the last step's:
16.479 +0.27 0.437 +1.24
16.151 +0.85 0.441 +1.12
16.272 +0.05 0.044 0.00
16.299 -0.07 0.024 0.00
Relaxed:
P1; a 6.374, b 8.211, c 8.718, α 101.4, β 99.3, γ 109.8
Mg 0.612 0.562 0.695
Mg 0.954 0.387 0.685
Mg 0.463 0.390 0.236
Mg 0.367 0.572 0.975
Mg 0.715 0.379 0.961
Sn 0.365 0.918 0.792
Sn 0.647 0.006 0.176
Sn 0.127 0.550 0.374
Sn 0.960 0.053 0.896
O 0.385 0.818 0.986
O 0.690 0.123 0.957
F 0.782 0.461 0.201
F 0.030 0.448 0.932
F 0.394 0.332 0.986
F 0.295 0.502 0.730
F 0.684 0.610 0.939
F 0.937 0.149 0.696
F 0.125 0.325 0.209
F 0.924 0.343 0.456
F 0.646 0.818 0.729
F 0.931 0.620 0.688
F 0.477 0.484 0.463
F 0.438 0.148 0.219
F 0.637 0.330 0.720
F 0.447 0.619 0.207
Mg has 6 O/F at 1.92–2.07 Å; Sn has 3 or 4 O/F at 2.02–2.51 Å.
By those neighbours, the Mg polyhedra share corners and edges with one another and form sheets; the Sn polyhedra share corners and edges with one another and form isolated groups. All the bonds between cations and anions together form a three-dimensional network.

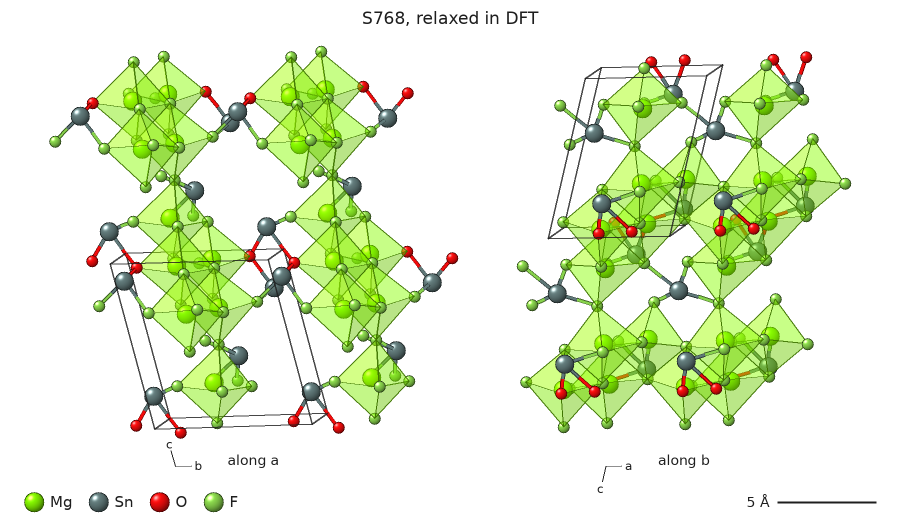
S768, relaxed in DFT, seen along a (left) and along b (right), with its conventional cell outlined. Polyhedra are drawn round Mg.

Volume 16.30 Å³/atom. Energy +38.0 meV/atom above DFT's lowest, where the learned potential had +34.0 above its own lowest of these.
On the final k-mesh, 4×3×3, the largest force is 0.027 eV/Å.
The gap is 3.01 eV, and the smallest direct one 3.21 eV.
The valence top lies at Y, and is 33% O p, 29% Sn s, 20% Sn p and 15% F p. Its inverse masses along x, y and z are 0.62, 0.27 and 0.55 per electron mass.
The conduction bottom lies at T_2, and is 67% Sn p, 12% F p, 6% Sn s, 6% Sn d and 5% O p. Its inverse masses along x, y and z are 0.79, 0.30 and 0.71 per electron mass.
The relaxation and the bands in r²SCAN+rVV10 took 2033 s on 16 CPU cores (AMD EPYC).
In our DFT code, on that code's own k-mesh, r²SCAN without rVV10 gives a gap of 3.13 eV and the hybrid with 32.7% exact exchange 5.10 eV. That share is 1/ε∞, with ε∞ = 3.06 from r²SCAN's linear response for F1-1, since this one's own ε∞ wasn't calculated. Adding the shift gives 4.98 eV.
The bands nearest the valence top, in eV from it:
Γ: -2.99 -2.75 -2.54 -2.00 -1.53 -1.23 -0.51 -0.11 3.72 3.98 4.31 4.75 5.20 5.67 5.74 6.20
X: -3.10 -2.75 -2.34 -1.91 -1.53 -1.49 -0.56 0.02 3.57 3.92 4.43 4.95 5.24 5.45 5.75 6.19
Y: -2.99 -2.82 -2.35 -1.83 -1.58 -1.50 -0.53 0.03 3.61 3.84 4.29 4.68 5.29 5.34 5.88 6.09
Z: -3.06 -2.83 -2.17 -1.70 -1.58 -1.25 -1.02 -0.14 3.20 4.10 4.39 4.77 4.96 5.53 5.66 6.07
R_2: -3.06 -2.74 -2.15 -1.62 -1.57 -1.36 -1.03 -0.15 3.20 4.20 4.36 4.58 4.91 5.57 5.64 6.16
T_2: -3.07 -2.72 -2.15 -1.74 -1.61 -1.29 -0.86 -0.17 3.04 4.16 4.52 4.76 4.93 5.36 5.52 6.12
U_2: -3.05 -2.83 -2.17 -1.70 -1.63 -1.30 -0.89 -0.17 3.07 4.16 4.56 4.67 4.93 5.40 5.55 6.13
V_2: -3.06 -2.86 -2.32 -1.89 -1.58 -1.29 -0.57 -0.10 3.53 3.70 4.49 4.87 5.36 5.60 5.67 6.16
0.5 of the way from Γ to X: -3.05 -2.75 -2.43 -1.97 -1.53 -1.34 -0.54 -0.04 3.64 3.96 4.36 4.85 5.22 5.62 5.78 6.04
0.5 of the way from Y to Γ: -3.00 -2.78 -2.42 -1.95 -1.56 -1.34 -0.52 -0.04 3.65 3.94 4.27 4.71 5.19 5.55 5.81 6.15
0.5 of the way from Γ to Z: -3.03 -2.78 -2.28 -1.96 -1.56 -1.25 -0.68 -0.14 3.36 4.04 4.44 4.79 5.08 5.49 5.67 6.31
0.5 of the way from R_2 to Γ: -3.05 -2.75 -2.29 -1.89 -1.54 -1.34 -0.66 -0.10 3.21 4.22 4.27 4.86 5.18 5.41 5.69 6.09
0.5 of the way from Γ to T_2: -3.03 -2.73 -2.32 -1.94 -1.54 -1.24 -0.65 -0.15 3.25 4.11 4.50 4.79 5.06 5.48 5.58 6.28
0.5 of the way from U_2 to Γ: -3.05 -2.78 -2.29 -1.96 -1.56 -1.24 -0.64 -0.15 3.21 4.14 4.36 4.95 5.21 5.37 5.68 6.14
0.5 of the way from Γ to V_2: -3.03 -2.79 -2.40 -1.96 -1.56 -1.26 -0.53 -0.10 3.63 3.81 4.40 4.83 5.21 5.66 5.72 6.22
The density of states per eV and atom, smeared by 0.1 eV, against the energy in eV from the valence top. An orbital's share counts only what lies in the atoms' spheres. Energies with no states are left out. Columns: total, O p, F p, Sn s, Sn p.
-7.8: 0.06 0.00 0.03 0.01 0.00
-7.6: 0.32 0.01 0.14 0.06 0.00
-7.4: 0.30 0.01 0.12 0.06 0.00
-7.2: 0.13 0.01 0.05 0.03 0.00
-7.0: 0.27 0.03 0.09 0.05 0.00
-6.8: 0.12 0.01 0.04 0.02 0.00
-6.6: 0.15 0.01 0.07 0.01 0.00
-6.4: 0.47 0.02 0.26 0.03 0.01
-6.2: 0.41 0.01 0.26 0.01 0.01
-6.0: 0.70 0.01 0.46 0.01 0.01
-5.8: 0.58 0.01 0.38 0.01 0.01
-5.6: 0.93 0.02 0.63 0.00 0.02
-5.4: 0.93 0.01 0.64 0.00 0.02
-5.2: 0.85 0.02 0.57 0.01 0.02
-5.0: 0.81 0.03 0.55 0.01 0.02
-4.8: 0.83 0.03 0.57 0.01 0.02
-4.6: 0.93 0.03 0.66 0.01 0.01
-4.4: 1.13 0.03 0.83 0.01 0.01
-4.2: 1.37 0.03 1.03 0.01 0.01
-4.0: 1.43 0.04 1.08 0.01 0.01
-3.8: 1.67 0.05 1.28 0.01 0.01
-3.6: 1.41 0.04 1.09 0.01 0.01
-3.4: 1.14 0.05 0.87 0.01 0.01
-3.2: 0.71 0.04 0.53 0.01 0.01
-3.0: 0.37 0.03 0.26 0.00 0.00
-2.8: 0.32 0.13 0.10 0.00 0.02
-2.6: 0.08 0.03 0.02 0.00 0.00
-2.4: 0.13 0.05 0.03 0.01 0.01
-2.2: 0.23 0.11 0.04 0.01 0.01
-2.0: 0.15 0.07 0.02 0.01 0.01
-1.8: 0.23 0.09 0.04 0.02 0.02
-1.6: 0.39 0.18 0.05 0.02 0.02
-1.4: 0.30 0.06 0.07 0.04 0.02
-1.2: 0.16 0.02 0.04 0.03 0.01
-1.0: 0.07 0.02 0.01 0.01 0.01
-0.8: 0.11 0.02 0.02 0.02 0.01
-0.6: 0.18 0.04 0.02 0.03 0.02
-0.4: 0.04 0.01 0.00 0.01 0.01
-0.2: 0.21 0.05 0.02 0.04 0.03
0.0: 0.17 0.04 0.01 0.03 0.02
0.2: 0.01 0.00 0.00 0.00 0.00
3.0: 0.05 0.00 0.00 0.00 0.02
3.2: 0.17 0.01 0.01 0.00 0.06
3.4: 0.10 0.00 0.01 0.00 0.03
3.6: 0.08 0.01 0.00 0.00 0.03
3.8: 0.08 0.00 0.01 0.00 0.03
4.0: 0.16 0.00 0.01 0.00 0.05
4.2: 0.25 0.01 0.02 0.01 0.08
4.4: 0.26 0.01 0.02 0.01 0.08
4.6: 0.15 0.00 0.01 0.00 0.05
4.8: 0.29 0.01 0.02 0.01 0.09
5.0: 0.23 0.01 0.02 0.01 0.08
5.2: 0.18 0.00 0.02 0.01 0.06
5.4: 0.22 0.01 0.02 0.01 0.08
5.6: 0.35 0.01 0.03 0.01 0.11
5.8: 0.22 0.01 0.02 0.01 0.07
6.0: 0.16 0.01 0.01 0.01 0.05
6.2: 0.26 0.01 0.02 0.01 0.08
6.4: 0.24 0.01 0.02 0.01 0.08
6.6: 0.20 0.01 0.01 0.01 0.07
6.8: 0.16 0.01 0.01 0.01 0.05
7.0: 0.17 0.01 0.01 0.01 0.05
7.2: 0.11 0.00 0.01 0.00 0.03
7.4: 0.10 0.00 0.01 0.01 0.02
7.6: 0.18 0.01 0.01 0.01 0.05
7.8: 0.20 0.01 0.01 0.01 0.04
8.0: 0.18 0.01 0.01 0.01 0.04
8.2: 0.22 0.01 0.01 0.01 0.05
8.4: 0.25 0.01 0.02 0.01 0.06
8.6: 0.28 0.01 0.02 0.01 0.06
8.8: 0.22 0.01 0.02 0.00 0.04
9.0: 0.28 0.01 0.02 0.00 0.04
9.2: 0.29 0.01 0.02 0.00 0.04
9.4: 0.31 0.01 0.02 0.00 0.04
9.6: 0.22 0.01 0.02 0.00 0.03
9.8: 0.28 0.01 0.02 0.00 0.02
10.0: 0.31 0.01 0.03 0.00 0.03
10.2: 0.25 0.00 0.02 0.00 0.02
10.4: 0.26 0.00 0.02 0.00 0.02
10.6: 0.33 0.01 0.03 0.00 0.02
10.8: 0.31 0.01 0.02 0.00 0.02
11.0: 0.36 0.01 0.03 0.00 0.02
11.2: 0.45 0.01 0.04 0.00 0.03
11.4: 0.40 0.01 0.03 0.00 0.02
11.6: 0.37 0.01 0.03 0.00 0.02
11.8: 0.41 0.01 0.03 0.00 0.02
12.0: 0.41 0.01 0.04 0.00 0.02
12.2: 0.43 0.01 0.04 0.00 0.02
12.4: 0.39 0.01 0.03 0.00 0.02

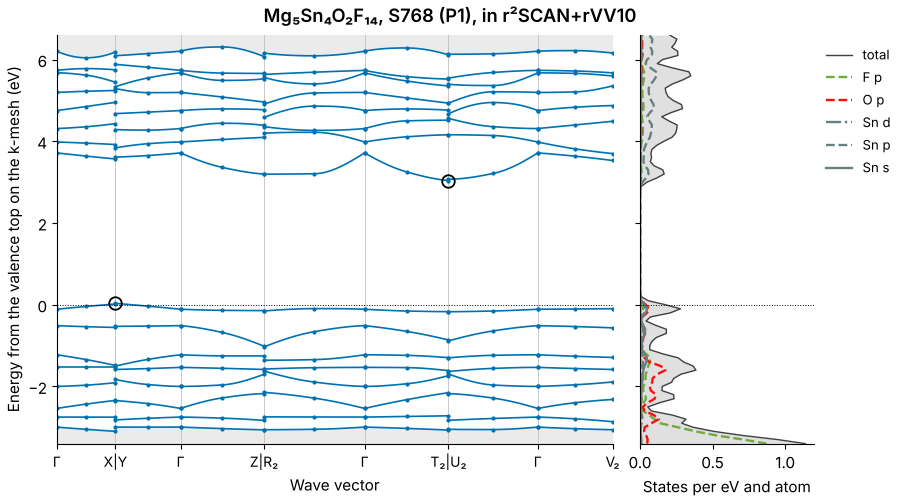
Bands and density of states of S768, in its cell of 25 atoms. The gap is 3.01 eV and indirect. The valence top lies at Y with most weight on O p, and the conduction bottom at T₂ with most on Sn p. Dots are calculated levels and lines join them in order of energy; only 16 bands round the valence top were kept, and any others lie in the grey areas. Rings mark the band edges.
